# The electronic structure of Ti2Si3Se9O, state by state

The nominal charges in Ti2Si3Se9O are Ti +4, Si +4, Se -2 and O -2. A search with a learned interatomic potential found its low states, of which a few were chosen to stand for the rest. The states were relaxed in DFT (VASP 6.6.1, r²SCAN+rVV10, PAW, a cutoff of 600 eV, no spin-orbit coupling and no U), keeping their symmetry. They were picked by the potential's energies, as the lowest states of the close polymorphs and of some unlike ones, with samples of the orderings, so some low states are left out. The relaxations used a coarser k-mesh than the final energies and bands. Spins started parallel, so other magnetic orders weren't tried here. A structure is given by its space group, its conventional cell in Å and degrees, and one atom of each site, with its Wyckoff position and fractional coordinates. Wave vectors and meshes refer to the primitive cell that was calculated, which isn't always the one printed. An atom's neighbours are those within 1.2 times the distance of its nearest, with each distance scaled by the two atoms' covalent radii, and any within the sum of those radii.

F1-1, one ordering of polymorph F1, has 30 atoms in the cell that was calculated.
Its relaxation, from the learned potential's structure, with the volume in Å³/atom, the pressure in GPa, the largest force in eV/Å and the energy in meV/atom above the last step's:
23.235 +1.15 0.157 +2.93
23.703 +0.65 0.155 +1.56
23.904 +0.02 0.065 +0.12
23.927 +0.02 0.018 0.00
Relaxed:
Cm; a 14.208, b 3.565, c 28.850, α 90.0, β 100.8, γ 90.0
Ti 2a 0.382 0.500 0.892
Ti 2a 0.036 0.500 0.978
Ti 2a 0.760 0.500 0.295
Ti 2a 0.907 0.000 0.384
Si 2a 0.043 0.500 0.476
Si 2a 0.175 0.500 0.593
Si 2a 0.845 0.000 0.675
Si 2a 0.247 0.500 0.763
Si 2a 0.682 0.500 0.071
Si 2a 0.880 0.500 0.177
Se 2a 0.946 0.000 0.489
Se 2a 0.195 0.500 0.516
Se 2a 0.090 0.000 0.613
Se 2a 0.947 0.500 0.688
Se 2a 0.148 0.000 0.771
Se 2a 0.395 0.500 0.807
Se 2a 0.266 0.000 0.890
Se 2a 0.028 0.500 0.896
Se 2a 0.419 0.500 0.987
Se 2a 0.175 0.000 0.992
Se 2a 0.593 0.000 0.090
Se 2a 0.841 0.500 0.096
Se 2a 0.747 0.500 0.207
Se 2a 0.984 0.000 0.195
Se 2a 0.143 0.500 0.294
Se 2a 0.902 0.000 0.302
Se 2a 0.789 0.500 0.390
Se 2a 0.049 0.500 0.399
O 2a 0.286 0.500 0.620
O 2a 0.264 0.500 0.707
Ti has 5 or 6 Se at 2.34–2.72 Å; Si has 4 Se/O at 1.62–2.33 Å.
By those neighbours, the Ti polyhedra share edges with one another and form chains; the Si polyhedra share corners with one another and form chains. All the bonds between cations and anions together form sheets.

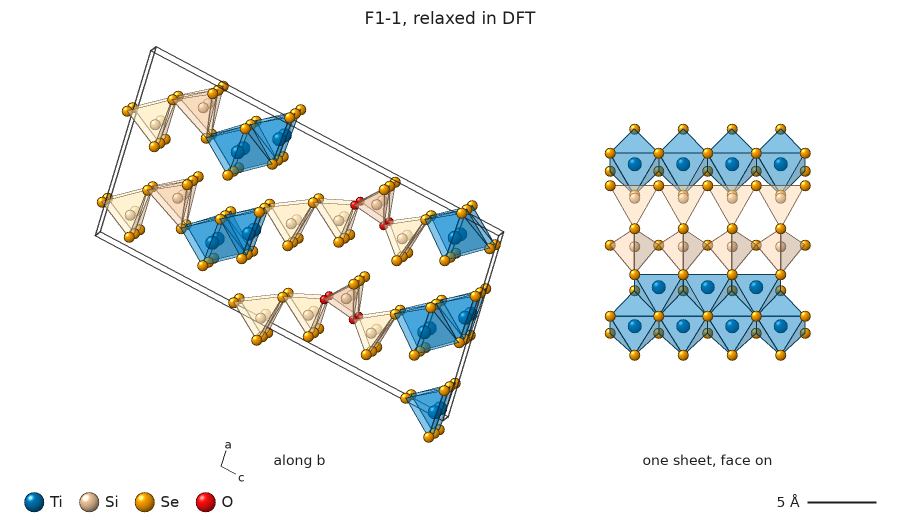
F1-1, relaxed in DFT, seen along b (left) and as one sheet, face on (right), with its conventional cell outlined. Polyhedra are drawn round Ti and Si.

Volume 23.93 Å³/atom. Energy 0.0 meV/atom above DFT's lowest, where the learned potential had 0.0 above its own lowest of these.
On the final k-mesh, 7×4×1, the largest force is 0.049 eV/Å.
The gap is 0.00 eV, and the smallest direct one 0.01 eV.
The valence top lies at Y_2, and is 61% Se p and 37% Ti d. Its inverse masses along x, y and z are 0.06, 2.00 and 0.00 per electron mass.
The conduction bottom lies at Γ, and is 77% Ti d, 17% Se p and 3% Se d. Its inverse masses along x, y and z are 0.06, -0.73 and 0.00 per electron mass.
The relaxation and the bands in r²SCAN+rVV10 took 4153 s on 16 CPU cores (AMD EPYC).
The bands nearest the valence top, in eV from it:
Γ: -1.05 -0.99 -0.82 -0.80 -0.79 -0.59 -0.42 -0.02 0.03 0.49 0.49 0.77 0.92 1.07 1.12 1.19
C: -1.96 -1.82 -1.72 -1.55 -1.51 -1.15 -1.12 -0.68 0.25 0.43 0.70 0.95 1.03 1.10 1.30 1.50
C_2: -1.96 -1.82 -1.72 -1.55 -1.51 -1.15 -1.12 -0.68 0.25 0.43 0.70 0.95 1.03 1.10 1.30 1.50
Y_2: -1.22 -1.21 -1.07 -0.87 -0.86 -0.52 -0.39 0.00 0.11 0.55 0.57 0.87 1.02 1.02 1.06 1.25
M_2: -1.22 -1.21 -1.07 -0.87 -0.86 -0.52 -0.39 0.00 0.11 0.55 0.57 0.87 1.02 1.02 1.06 1.25
D: -1.97 -1.83 -1.70 -1.56 -1.51 -1.14 -1.13 -0.68 0.24 0.43 0.69 0.95 1.03 1.10 1.31 1.50
D_2: -1.97 -1.83 -1.70 -1.56 -1.51 -1.14 -1.13 -0.68 0.24 0.43 0.69 0.95 1.03 1.10 1.31 1.50
A: -1.04 -0.99 -0.82 -0.80 -0.80 -0.59 -0.42 -0.02 0.03 0.49 0.49 0.77 0.92 1.07 1.13 1.19
L_2: -1.96 -1.81 -1.72 -1.54 -1.50 -1.12 -1.09 -0.69 0.23 0.45 0.68 0.96 1.01 1.10 1.37 1.49
V_2: -1.96 -1.80 -1.73 -1.54 -1.49 -1.12 -1.08 -0.69 0.23 0.45 0.68 0.96 1.01 1.10 1.37 1.49
0.2 of the way from Γ to C: -1.27 -1.26 -1.06 -0.87 -0.85 -0.69 -0.66 -0.20 0.22 0.46 0.69 0.88 0.94 1.21 1.23 1.26
0.4 of the way from Γ to C: -1.59 -1.47 -1.44 -1.18 -1.06 -0.95 -0.87 -0.45 0.30 0.47 0.77 0.83 0.95 1.16 1.18 1.26
0.6 of the way from Γ to C: -1.82 -1.74 -1.65 -1.39 -1.31 -1.15 -0.95 -0.69 0.31 0.52 0.71 0.83 0.95 1.17 1.27 1.28
0.8 of the way from Γ to C: -1.93 -1.78 -1.76 -1.47 -1.40 -1.19 -1.04 -0.73 0.29 0.40 0.68 0.92 0.99 1.09 1.34 1.49
0.2 of the way from C_2 to Y_2: -1.90 -1.85 -1.77 -1.49 -1.49 -1.22 -1.08 -0.70 0.34 0.43 0.78 0.90 1.00 1.16 1.22 1.46
0.4 of the way from C_2 to Y_2: -1.81 -1.66 -1.61 -1.39 -1.33 -1.24 -1.02 -0.66 0.26 0.62 0.73 0.84 1.04 1.27 1.32 1.34
0.6 of the way from C_2 to Y_2: -1.63 -1.47 -1.44 -1.25 -1.15 -1.01 -0.99 -0.49 0.29 0.63 0.78 0.87 1.10 1.24 1.30 1.34
0.8 of the way from C_2 to Y_2: -1.41 -1.33 -1.21 -1.15 -0.89 -0.80 -0.61 -0.18 0.37 0.47 0.82 0.94 0.96 1.17 1.20 1.34
0.2 of the way from Y_2 to Γ: -1.22 -1.19 -1.08 -0.85 -0.85 -0.52 -0.39 0.00 0.10 0.55 0.57 0.87 1.01 1.03 1.05 1.26
0.4 of the way from Y_2 to Γ: -1.14 -1.09 -1.07 -0.83 -0.83 -0.54 -0.40 -0.01 0.08 0.54 0.56 0.87 0.99 1.04 1.04 1.28
0.6 of the way from Y_2 to Γ: -1.10 -1.07 -0.93 -0.82 -0.81 -0.56 -0.41 -0.01 0.06 0.52 0.53 0.84 0.96 1.05 1.05 1.28
0.8 of the way from Y_2 to Γ: -1.08 -1.02 -0.84 -0.81 -0.80 -0.58 -0.42 -0.02 0.04 0.50 0.51 0.79 0.94 1.06 1.09 1.22
0.2 of the way from Γ to M_2: -1.08 -1.02 -0.84 -0.80 -0.80 -0.58 -0.42 -0.02 0.04 0.50 0.51 0.79 0.93 1.06 1.09 1.22
0.4 of the way from Γ to M_2: -1.10 -1.07 -0.92 -0.82 -0.81 -0.56 -0.41 -0.01 0.06 0.52 0.53 0.84 0.96 1.05 1.05 1.27
0.6 of the way from Γ to M_2: -1.14 -1.09 -1.06 -0.83 -0.83 -0.54 -0.40 -0.01 0.08 0.54 0.56 0.87 0.99 1.04 1.04 1.29
0.8 of the way from Γ to M_2: -1.22 -1.19 -1.08 -0.86 -0.85 -0.52 -0.39 0.00 0.10 0.55 0.57 0.87 1.01 1.03 1.05 1.26
0.2 of the way from M_2 to D: -1.40 -1.34 -1.21 -1.16 -0.89 -0.81 -0.62 -0.18 0.37 0.47 0.83 0.94 0.96 1.16 1.20 1.34
0.4 of the way from M_2 to D: -1.62 -1.48 -1.45 -1.25 -1.15 -1.01 -0.99 -0.50 0.29 0.64 0.78 0.87 1.10 1.24 1.30 1.34
0.6 of the way from M_2 to D: -1.81 -1.68 -1.61 -1.39 -1.33 -1.24 -1.02 -0.66 0.26 0.62 0.73 0.84 1.04 1.27 1.32 1.34
0.8 of the way from M_2 to D: -1.90 -1.86 -1.77 -1.50 -1.49 -1.22 -1.08 -0.70 0.34 0.43 0.78 0.89 1.00 1.16 1.22 1.47
0.2 of the way from D_2 to A: -1.93 -1.80 -1.75 -1.46 -1.40 -1.19 -1.03 -0.73 0.30 0.40 0.68 0.92 0.99 1.09 1.34 1.49
0.4 of the way from D_2 to A: -1.82 -1.75 -1.65 -1.39 -1.31 -1.14 -0.96 -0.69 0.31 0.52 0.71 0.83 0.95 1.18 1.27 1.28
0.6 of the way from D_2 to A: -1.59 -1.46 -1.44 -1.17 -1.07 -0.94 -0.87 -0.45 0.30 0.46 0.77 0.83 0.94 1.16 1.18 1.26
0.8 of the way from D_2 to A: -1.27 -1.25 -1.06 -0.87 -0.85 -0.69 -0.66 -0.20 0.22 0.46 0.69 0.88 0.94 1.21 1.23 1.26
0.2 of the way from A to Γ: -1.04 -0.99 -0.82 -0.80 -0.80 -0.59 -0.42 -0.02 0.03 0.49 0.49 0.77 0.92 1.07 1.13 1.19
0.4 of the way from A to Γ: -1.04 -0.99 -0.82 -0.80 -0.80 -0.59 -0.42 -0.02 0.03 0.49 0.49 0.77 0.92 1.07 1.13 1.19
0.6 of the way from A to Γ: -1.05 -0.99 -0.82 -0.80 -0.79 -0.59 -0.42 -0.02 0.03 0.49 0.49 0.77 0.92 1.07 1.12 1.19
0.8 of the way from A to Γ: -1.05 -0.99 -0.82 -0.80 -0.79 -0.59 -0.42 -0.02 0.03 0.49 0.49 0.77 0.92 1.07 1.12 1.19
0.2 of the way from L_2 to Γ: -1.92 -1.86 -1.80 -1.45 -1.42 -1.16 -1.03 -0.73 0.34 0.39 0.72 0.91 1.00 1.11 1.28 1.49
0.4 of the way from L_2 to Γ: -1.82 -1.73 -1.57 -1.39 -1.34 -1.10 -0.97 -0.66 0.29 0.56 0.72 0.81 0.98 1.21 1.25 1.26
0.6 of the way from L_2 to Γ: -1.57 -1.44 -1.40 -1.17 -1.03 -0.94 -0.85 -0.43 0.31 0.46 0.79 0.84 0.94 1.18 1.18 1.26
0.8 of the way from L_2 to Γ: -1.27 -1.23 -1.06 -0.86 -0.84 -0.69 -0.64 -0.19 0.21 0.47 0.68 0.88 0.94 1.20 1.23 1.28
0.2 of the way from Γ to V_2: -1.27 -1.23 -1.06 -0.86 -0.84 -0.69 -0.64 -0.19 0.21 0.47 0.68 0.88 0.94 1.20 1.23 1.28
0.4 of the way from Γ to V_2: -1.57 -1.44 -1.39 -1.17 -1.04 -0.94 -0.85 -0.43 0.31 0.46 0.79 0.84 0.94 1.18 1.18 1.26
0.6 of the way from Γ to V_2: -1.82 -1.75 -1.57 -1.39 -1.33 -1.10 -0.97 -0.66 0.29 0.56 0.72 0.81 0.98 1.21 1.25 1.26
0.8 of the way from Γ to V_2: -1.91 -1.86 -1.81 -1.45 -1.42 -1.17 -1.03 -0.73 0.34 0.39 0.72 0.91 1.00 1.11 1.28 1.49
The density of states per eV and atom, smeared by 0.1 eV, against the energy in eV from the valence top. An orbital's share counts only what lies in the atoms' spheres. Energies with no states are left out. Columns: total, O p, Si p, Ti d, Se p, Se d.
-8.0: 0.10 0.00 0.00 0.00 0.02 0.00
-7.8: 0.01 0.00 0.00 0.00 0.00 0.00
-7.6: 0.09 0.01 0.00 0.00 0.02 0.00
-7.4: 0.18 0.03 0.02 0.00 0.03 0.00
-7.2: 0.07 0.00 0.00 0.00 0.01 0.00
-7.0: 0.14 0.02 0.01 0.00 0.02 0.00
-6.8: 0.22 0.05 0.02 0.00 0.03 0.00
-6.6: 0.23 0.06 0.02 0.00 0.03 0.00
-6.4: 0.27 0.07 0.02 0.00 0.04 0.00
-6.2: 0.30 0.07 0.03 0.00 0.05 0.00
-6.0: 0.23 0.05 0.02 0.00 0.04 0.00
-5.8: 0.41 0.06 0.04 0.00 0.10 0.00
-5.6: 0.29 0.04 0.03 0.00 0.08 0.00
-5.4: 0.52 0.06 0.04 0.01 0.14 0.00
-5.2: 0.52 0.06 0.04 0.01 0.14 0.00
-5.0: 0.57 0.08 0.04 0.01 0.15 0.00
-4.8: 0.45 0.03 0.02 0.01 0.14 0.00
-4.6: 0.58 0.02 0.03 0.02 0.20 0.00
-4.4: 0.58 0.02 0.03 0.02 0.20 0.00
-4.2: 0.68 0.03 0.04 0.02 0.24 0.00
-4.0: 0.75 0.02 0.03 0.03 0.28 0.00
-3.8: 0.64 0.02 0.02 0.03 0.24 0.00
-3.6: 0.73 0.03 0.02 0.04 0.28 0.00
-3.4: 0.84 0.02 0.03 0.06 0.33 0.00
-3.2: 0.82 0.02 0.02 0.07 0.33 0.00
-3.0: 0.85 0.02 0.02 0.08 0.34 0.00
-2.8: 0.81 0.02 0.02 0.07 0.33 0.00
-2.6: 0.81 0.01 0.01 0.09 0.34 0.00
-2.4: 0.86 0.02 0.01 0.08 0.37 0.00
-2.2: 0.76 0.01 0.01 0.07 0.33 0.00
-2.0: 0.85 0.01 0.01 0.06 0.38 0.00
-1.8: 0.67 0.01 0.01 0.04 0.31 0.00
-1.6: 0.55 0.00 0.00 0.03 0.27 0.00
-1.4: 0.54 0.00 0.00 0.03 0.26 0.00
-1.2: 0.49 0.00 0.00 0.03 0.24 0.00
-1.0: 0.46 0.00 0.00 0.03 0.22 0.00
-0.8: 0.32 0.00 0.00 0.04 0.15 0.00
-0.6: 0.18 0.00 0.00 0.02 0.09 0.00
-0.4: 0.11 0.00 0.00 0.01 0.05 0.00
-0.2: 0.05 0.00 0.00 0.01 0.02 0.00
0.0: 0.07 0.00 0.00 0.03 0.02 0.00
0.2: 0.17 0.00 0.00 0.10 0.02 0.00
0.4: 0.32 0.00 0.00 0.19 0.03 0.01
0.6: 0.28 0.00 0.00 0.16 0.02 0.01
0.8: 0.43 0.00 0.00 0.25 0.04 0.01
1.0: 0.54 0.00 0.00 0.32 0.06 0.01
1.2: 0.59 0.00 0.00 0.35 0.06 0.01
1.4: 0.58 0.00 0.01 0.33 0.06 0.01
1.6: 0.60 0.00 0.01 0.34 0.06 0.01
1.8: 0.54 0.00 0.01 0.29 0.07 0.01
2.0: 0.60 0.00 0.02 0.27 0.08 0.01
2.2: 0.46 0.00 0.01 0.17 0.07 0.01
2.4: 0.66 0.00 0.02 0.24 0.11 0.02
2.6: 0.56 0.00 0.02 0.19 0.10 0.02
2.8: 0.62 0.00 0.03 0.18 0.11 0.02
3.0: 0.57 0.00 0.02 0.17 0.11 0.02
3.2: 0.61 0.00 0.02 0.19 0.12 0.02
3.4: 0.60 0.00 0.04 0.14 0.11 0.02
3.6: 0.49 0.00 0.04 0.09 0.09 0.02
3.8: 0.52 0.00 0.05 0.05 0.09 0.03
4.0: 0.42 0.00 0.05 0.03 0.07 0.02
4.2: 0.43 0.00 0.06 0.02 0.08 0.02
4.4: 0.46 0.01 0.05 0.01 0.08 0.03
4.6: 0.41 0.01 0.05 0.01 0.06 0.03
4.8: 0.37 0.01 0.05 0.01 0.06 0.02
5.0: 0.43 0.01 0.06 0.01 0.07 0.03
5.2: 0.45 0.01 0.06 0.01 0.06 0.03
5.4: 0.38 0.01 0.04 0.01 0.06 0.03
5.6: 0.36 0.01 0.03 0.01 0.04 0.03
5.8: 0.38 0.01 0.03 0.01 0.04 0.03
6.0: 0.36 0.01 0.03 0.01 0.03 0.03
6.2: 0.37 0.00 0.02 0.01 0.03 0.03
6.4: 0.50 0.01 0.03 0.01 0.04 0.05
6.6: 0.57 0.01 0.04 0.01 0.05 0.05
6.8: 0.60 0.01 0.04 0.01 0.05 0.06
7.0: 0.61 0.01 0.04 0.01 0.05 0.06
7.2: 0.55 0.01 0.03 0.01 0.04 0.06
7.4: 0.62 0.00 0.02 0.01 0.05 0.07
7.6: 0.62 0.01 0.02 0.02 0.05 0.07
7.8: 0.66 0.01 0.02 0.02 0.05 0.07
8.0: 0.63 0.01 0.02 0.02 0.05 0.07

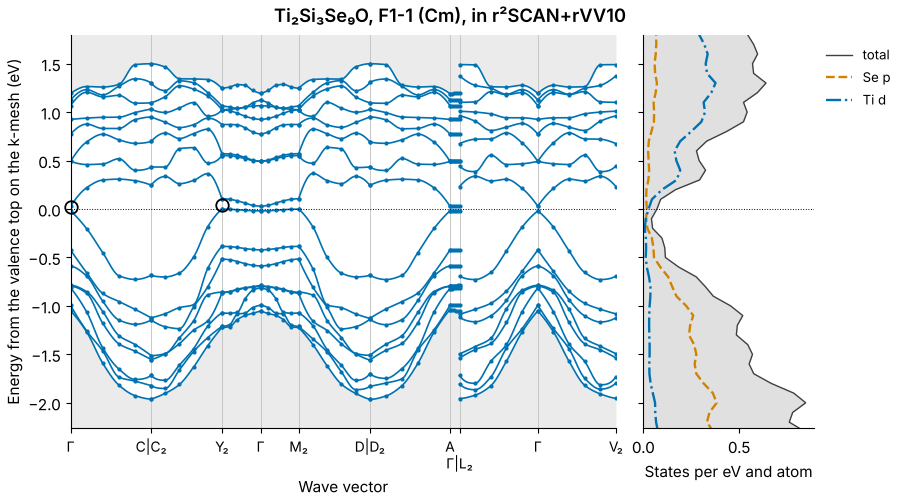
Bands and density of states of F1-1, in its cell of 30 atoms. The gap is 0.00 eV and indirect. The valence top lies at Y₂ with most weight on Se p, and the conduction bottom at Γ with most on Ti d. Dots are calculated levels and lines join them in order of energy; only 16 bands round the valence top were kept, and any others lie in the grey areas. Rings mark the band edges.

F1-9, an ordering of polymorph F1, has 60 atoms in the cell that was calculated.
Its relaxation, from the learned potential's structure, with the volume in Å³/atom, the pressure in GPa, the largest force in eV/Å and the energy in meV/atom above the last step's:
23.263 +1.14 0.174 +3.00
23.643 +0.77 0.172 +1.71
23.884 +0.22 0.105 +0.18
23.992 +0.02 0.103 +0.09
24.011 +0.01 0.019 0.00
Relaxed:
Cm; a 56.436, b 3.567, c 14.346, α 90.0, β 93.9, γ 90.0
Ti 2a 0.053 0.000 0.946
Ti 2a 0.008 0.000 0.557
Ti 2a 0.352 0.000 0.601
Ti 2a 0.309 0.500 0.707
Ti 2a 0.052 0.500 0.448
Ti 2a 0.010 0.500 0.051
Ti 2a 0.353 0.500 0.089
Ti 2a 0.309 0.000 0.189
Si 2a 0.262 0.000 0.798
Si 2a 0.204 0.000 0.881
Si 2a 0.164 0.000 0.016
Si 2a 0.118 0.000 0.881
Si 2a 0.462 0.000 0.646
Si 2a 0.417 0.000 0.763
Si 2a 0.263 0.500 0.284
Si 2a 0.206 0.500 0.386
Si 2a 0.158 0.500 0.539
Si 2a 0.118 0.500 0.383
Si 2a 0.464 0.500 0.146
Si 2a 0.411 0.500 0.280
Se 2a 0.255 0.500 0.696
Se 2a 0.243 0.000 0.931
Se 2a 0.192 0.500 0.789
Se 2a 0.148 0.000 0.627
Se 2a 0.113 0.500 0.780
Se 2a 0.096 0.000 0.006
Se 2a 0.054 0.500 0.832
Se 2a 0.050 0.000 0.592
Se 2a 0.006 0.000 0.931
Se 2a 0.000 0.500 0.691
Se 2a 0.454 0.500 0.545
Se 2a 0.396 0.000 0.626
Se 2a 0.412 0.500 0.861
Se 2a 0.355 0.000 0.974
Se 2a 0.350 0.500 0.741
Se 2a 0.304 0.000 0.586
Se 2a 0.301 0.000 0.840
Se 2a 0.255 0.000 0.183
Se 2a 0.247 0.500 0.422
Se 2a 0.193 0.000 0.297
Se 2a 0.199 0.500 0.538
Se 2a 0.159 0.500 0.112
Se 2a 0.115 0.000 0.281
Se 2a 0.095 0.500 0.503
Se 2a 0.053 0.000 0.334
Se 2a 0.051 0.500 0.088
Se 2a 0.004 0.500 0.437
Se 2a 0.004 0.000 0.183
Se 2a 0.455 0.000 0.046
Se 2a 0.451 0.500 0.290
Se 2a 0.397 0.500 0.129
Se 2a 0.400 0.000 0.371
Se 2a 0.352 0.500 0.485
Se 2a 0.350 0.000 0.226
Se 2a 0.305 0.500 0.069
Se 2a 0.302 0.500 0.323
O 2a 0.191 0.000 0.980
O 2a 0.146 0.000 0.923
O 2a 0.445 0.000 0.734
O 2a 0.146 0.500 0.433
Ti has 5 or 6 Se at 2.34–2.74 Å; Si has 4 Se/O at 1.62–2.33 Å.
By those neighbours, the Ti polyhedra share edges with one another and form chains; the Si polyhedra share corners with one another and form chains. All the bonds between cations and anions together form sheets.

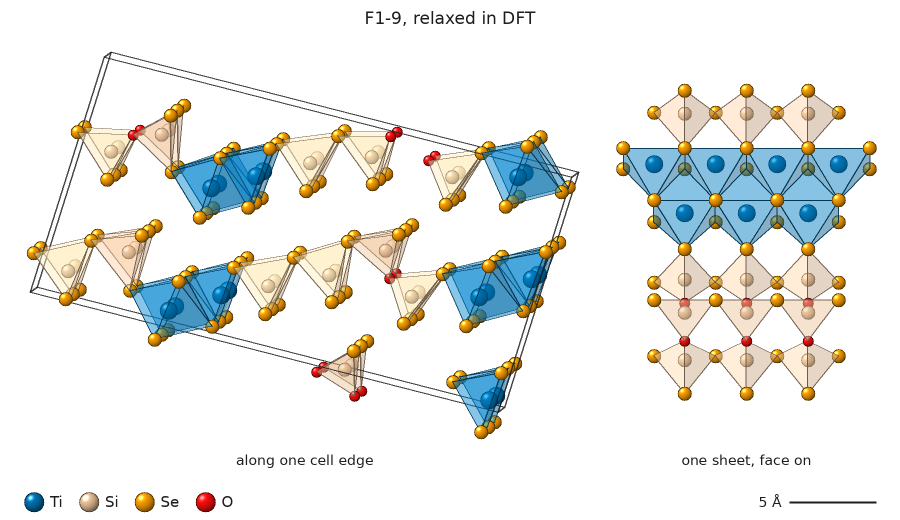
F1-9, relaxed in DFT, seen along one cell edge (left) and as one sheet, face on (right), with its smallest cell outlined. Polyhedra are drawn round Ti and Si where four to nine neighbours enclose it.

Volume 24.01 Å³/atom. Energy +3.8 meV/atom above DFT's lowest, where the learned potential had +4.4 above its own lowest of these.
On the final k-mesh, 7×2×1, the largest force is 0.069 eV/Å.
The gap is 0.07 eV, and direct.
The valence top lies at k = (0.000, 0.000, 0.000) in the calculated cell's axes, and is 62% Se p and 37% Ti d. Its inverse masses along x, y and z are 0.00, 1.90 and 0.01 per electron mass.
The conduction bottom lies at k = (0.000, 0.000, 0.000) in the calculated cell's axes, and is 77% Ti d, 16% Se p and 3% Se d. Its inverse masses along x, y and z are 0.00, 2.35 and 0.20 per electron mass.
The relaxation and the bands in r²SCAN+rVV10 took 14328 s on 16 CPU cores (AMD EPYC).
The density of states per eV and atom, smeared by 0.1 eV, against the energy in eV from the valence top. An orbital's share counts only what lies in the atoms' spheres. Energies with no states are left out. Columns: total, O p, Si p, Ti d, Se p.
-8.0: 0.12 0.00 0.00 0.00 0.02
-7.8: 0.01 0.00 0.00 0.00 0.00
-7.6: 0.11 0.01 0.01 0.00 0.02
-7.4: 0.15 0.01 0.01 0.00 0.03
-7.2: 0.12 0.01 0.01 0.00 0.02
-7.0: 0.14 0.02 0.01 0.00 0.02
-6.8: 0.17 0.04 0.01 0.00 0.03
-6.6: 0.25 0.07 0.02 0.00 0.04
-6.4: 0.34 0.07 0.03 0.00 0.06
-6.2: 0.34 0.09 0.03 0.00 0.06
-6.0: 0.34 0.08 0.03 0.00 0.06
-5.8: 0.31 0.05 0.03 0.00 0.07
-5.6: 0.34 0.06 0.03 0.00 0.08
-5.4: 0.43 0.05 0.04 0.00 0.11
-5.2: 0.47 0.05 0.03 0.01 0.13
-5.0: 0.50 0.05 0.03 0.01 0.15
-4.8: 0.45 0.02 0.02 0.01 0.15
-4.6: 0.58 0.02 0.03 0.01 0.20
-4.4: 0.60 0.02 0.03 0.02 0.21
-4.2: 0.73 0.03 0.04 0.02 0.26
-4.0: 0.72 0.02 0.03 0.03 0.26
-3.8: 0.65 0.02 0.03 0.03 0.24
-3.6: 0.80 0.03 0.03 0.04 0.31
-3.4: 0.77 0.02 0.02 0.05 0.30
-3.2: 0.82 0.02 0.02 0.07 0.32
-3.0: 0.89 0.02 0.02 0.09 0.36
-2.8: 0.84 0.02 0.02 0.08 0.35
-2.6: 0.86 0.02 0.01 0.09 0.36
-2.4: 0.80 0.02 0.01 0.07 0.35
-2.2: 0.78 0.01 0.01 0.07 0.34
-2.0: 0.82 0.01 0.01 0.06 0.37
-1.8: 0.67 0.01 0.01 0.04 0.32
-1.6: 0.58 0.00 0.00 0.03 0.28
-1.4: 0.49 0.00 0.00 0.03 0.24
-1.2: 0.53 0.00 0.00 0.03 0.26
-1.0: 0.44 0.00 0.00 0.03 0.22
-0.8: 0.34 0.00 0.00 0.04 0.16
-0.6: 0.18 0.00 0.00 0.02 0.09
-0.4: 0.12 0.00 0.00 0.02 0.06
-0.2: 0.04 0.00 0.00 0.01 0.02
0.0: 0.06 0.00 0.00 0.02 0.02
0.2: 0.11 0.00 0.00 0.07 0.01
0.4: 0.34 0.00 0.00 0.20 0.03
0.6: 0.34 0.00 0.00 0.20 0.03
0.8: 0.42 0.00 0.00 0.24 0.04
1.0: 0.48 0.00 0.00 0.29 0.05
1.2: 0.58 0.00 0.01 0.34 0.06
1.4: 0.62 0.00 0.01 0.36 0.07
1.6: 0.63 0.00 0.01 0.37 0.07
1.8: 0.54 0.00 0.01 0.28 0.06
2.0: 0.57 0.00 0.01 0.27 0.07
2.2: 0.41 0.00 0.01 0.14 0.07
2.4: 0.63 0.00 0.02 0.23 0.10
2.6: 0.59 0.00 0.02 0.21 0.10
2.8: 0.61 0.00 0.02 0.18 0.11
3.0: 0.62 0.00 0.03 0.19 0.11
3.2: 0.63 0.00 0.03 0.19 0.12
3.4: 0.61 0.00 0.04 0.14 0.12
3.6: 0.52 0.00 0.04 0.08 0.10
3.8: 0.44 0.00 0.04 0.04 0.08
4.0: 0.38 0.00 0.04 0.02 0.07
4.2: 0.44 0.00 0.05 0.02 0.08

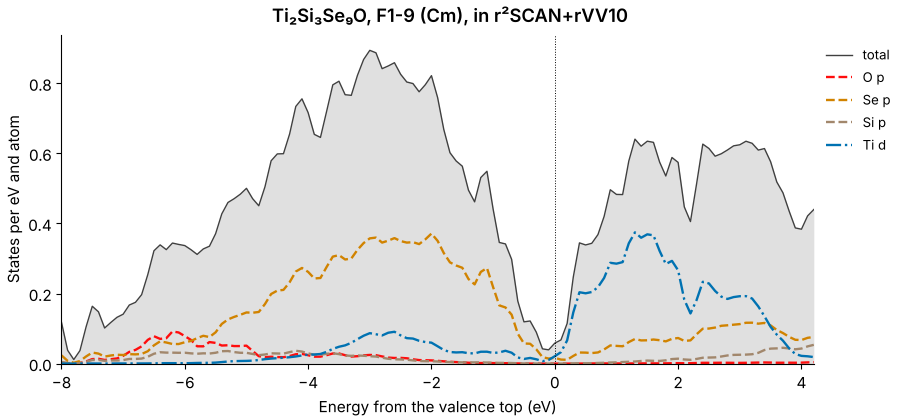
Density of states of F1-9, smeared by 0.1 eV. The gap on the k-mesh is 0.07 eV. The valence top has most weight on Se p, and the conduction bottom on Ti d. No bands along a path were calculated for this cell of 60 atoms.

F1-SQS, a special quasirandom structure of polymorph F1, has 60 atoms in the cell that was calculated.
Relaxed:
P1; a 3.495, b 16.024, c 26.662, α 82.2, β 86.7, γ 89.5
Ti 0.951 0.064 0.113
Ti 0.037 0.406 0.985
Ti 0.638 0.431 0.723
Ti 0.177 0.341 0.647
Ti 0.414 0.521 0.050
Ti 0.495 0.963 0.028
Ti 0.135 0.886 0.692
Ti 0.686 0.776 0.606
Si 0.717 0.231 0.567
Si 0.776 0.126 0.460
Si 0.829 0.993 0.357
Si 0.883 0.148 0.239
Si 0.556 0.312 0.910
Si 0.601 0.207 0.814
Si 0.276 0.685 0.531
Si 0.301 0.612 0.407
Si 0.348 0.477 0.301
Si 0.387 0.620 0.177
Si 0.038 0.865 0.937
Si 0.084 0.740 0.829
Se 0.225 0.320 0.538
Se 0.735 0.099 0.547
Se 0.287 0.209 0.428
Se 0.789 0.990 0.445
Se 0.836 0.131 0.326
Se 0.859 0.394 0.283
Se 0.388 0.240 0.217
Se 0.908 0.024 0.209
Se 0.449 0.169 0.107
Se 0.998 0.072 0.012
Se 0.517 0.288 0.999
Se 0.563 0.173 0.899
Se 0.601 0.349 0.813
Se 0.120 0.149 0.775
Se 0.636 0.992 0.682
Se 0.682 0.453 0.624
Se 0.680 0.217 0.652
Se 0.242 0.570 0.493
Se 0.809 0.699 0.380
Se 0.320 0.478 0.388
Se 0.348 0.612 0.265
Se 0.342 0.913 0.336
Se 0.894 0.710 0.154
Se 0.411 0.493 0.149
Se 0.961 0.629 0.039
Se 0.454 0.937 0.118
Se 0.524 0.511 0.950
Se 0.004 0.844 0.023
Se 0.546 0.955 0.912
Se 0.051 0.735 0.916
Se 0.096 0.871 0.788
Se 0.594 0.653 0.815
Se 0.130 0.535 0.734
Se 0.642 0.763 0.697
Se 0.182 0.884 0.587
Se 0.172 0.651 0.615
O 0.015 0.438 0.047
O 0.052 0.347 0.912
O 0.148 0.356 0.711
O 0.701 0.733 0.526
Ti has 5 or 6 Se/O at 1.76–2.78 Å (uncounted ones from 2.28); Si has 3 to 5 Se/O at 1.67–2.58 Å (uncounted ones from 2.15).
By those neighbours, the Ti polyhedra share corners and edges with one another and form chains; the Si polyhedra share corners and edges with one another and form chains. All the bonds between cations and anions together form sheets.
Volume 24.61 Å³/atom. Energy +107.7 meV/atom above DFT's lowest, where the learned potential had +122.5 above its own lowest of these.
On the final k-mesh, 10×2×2, the largest force is 0.071 eV/Å.
The gap is 0.04 eV, and direct.
The valence top lies at k = (0.000, 0.000, 0.000) in the calculated cell's axes, and is 71% Se p and 28% Ti d. Its inverse masses along x, y and z are 2.66, 0.00 and 0.01 per electron mass.
The conduction bottom lies at k = (0.000, 0.000, 0.000) in the calculated cell's axes, and is 34% Ti d, 33% Se p, 11% Si p, 11% Si s and 3% O s. Its inverse masses along x, y and z are 1.47, 0.33 and 0.08 per electron mass.
The relaxation and the bands in r²SCAN+rVV10 took 22591 s on 16 CPU cores (AMD EPYC), not counting earlier runs of it.

F2-1, one ordering of polymorph F2, has 60 atoms in the cell that was calculated.
Its relaxation, from the learned potential's structure, with the volume in Å³/atom, the pressure in GPa, the largest force in eV/Å and the energy in meV/atom above the last step's:
23.276 +1.15 0.163 +2.98
23.679 +0.74 0.159 +1.66
23.935 +0.15 0.070 +0.08
24.018 +0.02 0.031 0.00
Relaxed:
P1; a 3.567, b 14.325, c 28.314, α 86.2, β 86.5, γ 90.0
Ti 0.953 0.047 0.104
Ti 0.996 0.456 0.021
Ti 0.643 0.402 0.705
Ti 0.186 0.298 0.615
Ti 0.454 0.565 0.106
Ti 0.495 0.942 0.017
Ti 0.140 0.904 0.706
Ti 0.682 0.799 0.621
Si 0.733 0.204 0.523
Si 0.800 0.120 0.406
Si 0.842 0.982 0.328
Si 0.888 0.114 0.235
Si 0.539 0.358 0.930
Si 0.588 0.221 0.823
Si 0.229 0.708 0.529
Si 0.300 0.611 0.414
Si 0.350 0.462 0.317
Si 0.387 0.623 0.240
Si 0.041 0.854 0.924
Si 0.083 0.738 0.835
Se 0.239 0.306 0.508
Se 0.758 0.070 0.485
Se 0.312 0.212 0.382
Se 0.861 0.375 0.294
Se 0.392 0.215 0.225
Se 0.911 0.989 0.191
Se 0.451 0.161 0.106
Se 0.956 0.422 0.103
Se 0.999 0.063 0.009
Se 0.502 0.323 0.009
Se 0.048 0.458 0.911
Se 0.547 0.214 0.904
Se 0.601 0.369 0.793
Se 0.098 0.128 0.803
Se 0.641 0.020 0.706
Se 0.146 0.264 0.698
Se 0.689 0.419 0.609
Se 0.693 0.164 0.601
Se 0.736 0.810 0.513
Se 0.258 0.572 0.495
Se 0.813 0.701 0.388
Se 0.309 0.460 0.397
Se 0.347 0.885 0.318
Se 0.889 0.725 0.235
Se 0.413 0.506 0.191
Se 0.952 0.679 0.109
Se 0.456 0.905 0.099
Se 0.500 0.576 0.011
Se 0.003 0.809 0.001
Se 0.547 0.955 0.909
Se 0.092 0.877 0.794
Se 0.589 0.640 0.823
Se 0.141 0.517 0.708
Se 0.642 0.765 0.703
Se 0.187 0.920 0.612
Se 0.189 0.667 0.607
O 0.815 0.021 0.381
O 0.860 0.073 0.291
O 0.361 0.569 0.294
O 0.058 0.765 0.891
Ti has 5 or 6 Se at 2.34–2.73 Å; Si has 4 Se/O at 1.62–2.33 Å.
By those neighbours, the Ti polyhedra share edges with one another and form chains; the Si polyhedra share corners with one another and form chains. All the bonds between cations and anions together form sheets.

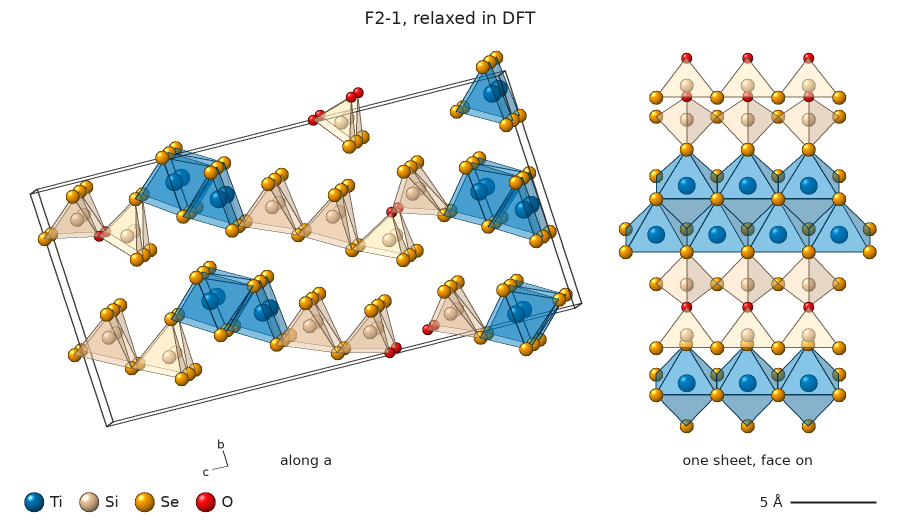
F2-1, relaxed in DFT, seen along a (left) and as one sheet, face on (right), with its conventional cell outlined. Polyhedra are drawn round Ti and Si.

Volume 24.02 Å³/atom. Energy +3.7 meV/atom above DFT's lowest, where the learned potential had +4.2 above its own lowest of these.
On the final k-mesh, 7×2×1, the largest force is 0.059 eV/Å.
The gap is 0.05 eV, and direct.
The valence top lies at k = (0.000, 0.000, 0.000) in the calculated cell's axes, and is 62% Se p and 36% Ti d. Its inverse masses along x, y and z are 2.04, 0.01 and 0.00 per electron mass.
The conduction bottom lies at k = (0.000, 0.000, 0.000) in the calculated cell's axes, and is 78% Ti d, 16% Se p and 3% Se d. Its inverse masses along x, y and z are 2.42, 0.27 and 0.00 per electron mass.
The relaxation and the bands in r²SCAN+rVV10 took 10692 s on 16 CPU cores (AMD EPYC).
The density of states per eV and atom, smeared by 0.1 eV, against the energy in eV from the valence top. An orbital's share counts only what lies in the atoms' spheres. Energies with no states are left out. Columns: total, O p, Si p, Ti d, Se p.
-8.0: 0.12 0.00 0.00 0.00 0.02
-7.8: 0.01 0.00 0.00 0.00 0.00
-7.6: 0.10 0.01 0.00 0.00 0.02
-7.4: 0.15 0.01 0.01 0.00 0.03
-7.2: 0.12 0.01 0.01 0.00 0.02
-7.0: 0.13 0.02 0.01 0.00 0.02
-6.8: 0.17 0.04 0.01 0.00 0.03
-6.6: 0.25 0.07 0.02 0.00 0.04
-6.4: 0.34 0.07 0.03 0.00 0.06
-6.2: 0.34 0.09 0.03 0.00 0.05
-6.0: 0.34 0.08 0.03 0.00 0.06
-5.8: 0.31 0.05 0.03 0.00 0.07
-5.6: 0.34 0.06 0.03 0.00 0.08
-5.4: 0.42 0.05 0.03 0.00 0.11
-5.2: 0.47 0.05 0.03 0.01 0.13
-5.0: 0.49 0.05 0.03 0.01 0.14
-4.8: 0.47 0.02 0.03 0.01 0.15
-4.6: 0.55 0.02 0.03 0.01 0.19
-4.4: 0.62 0.02 0.03 0.02 0.22
-4.2: 0.73 0.03 0.04 0.02 0.26
-4.0: 0.72 0.02 0.03 0.03 0.26
-3.8: 0.64 0.02 0.02 0.03 0.24
-3.6: 0.79 0.03 0.03 0.04 0.30
-3.4: 0.79 0.02 0.02 0.05 0.31
-3.2: 0.79 0.02 0.02 0.07 0.31
-3.0: 0.90 0.03 0.02 0.09 0.36
-2.8: 0.83 0.02 0.02 0.08 0.34
-2.6: 0.87 0.02 0.01 0.09 0.36
-2.4: 0.82 0.02 0.01 0.07 0.35
-2.2: 0.75 0.01 0.01 0.06 0.33
-2.0: 0.83 0.01 0.01 0.06 0.38
-1.8: 0.69 0.01 0.01 0.04 0.32
-1.6: 0.58 0.00 0.00 0.03 0.28
-1.4: 0.51 0.00 0.00 0.03 0.25
-1.2: 0.49 0.00 0.00 0.03 0.24
-1.0: 0.47 0.00 0.00 0.03 0.23
-0.8: 0.36 0.00 0.00 0.04 0.17
-0.6: 0.18 0.00 0.00 0.02 0.08
-0.4: 0.12 0.00 0.00 0.02 0.06
-0.2: 0.04 0.00 0.00 0.01 0.02
0.0: 0.06 0.00 0.00 0.02 0.02
0.2: 0.12 0.00 0.00 0.07 0.01
0.4: 0.34 0.00 0.00 0.20 0.03
0.6: 0.32 0.00 0.00 0.19 0.03
0.8: 0.42 0.00 0.00 0.24 0.04
1.0: 0.50 0.00 0.00 0.30 0.05
1.2: 0.57 0.00 0.00 0.34 0.06
1.4: 0.61 0.00 0.01 0.35 0.07
1.6: 0.61 0.00 0.01 0.35 0.07
1.8: 0.55 0.00 0.01 0.29 0.07
2.0: 0.60 0.00 0.01 0.28 0.08
2.2: 0.39 0.00 0.01 0.14 0.06
2.4: 0.62 0.00 0.02 0.23 0.10
2.6: 0.61 0.00 0.02 0.22 0.10
2.8: 0.60 0.00 0.02 0.18 0.11
3.0: 0.62 0.00 0.03 0.19 0.11
3.2: 0.62 0.00 0.03 0.19 0.11
3.4: 0.62 0.00 0.04 0.14 0.12
3.6: 0.52 0.00 0.04 0.08 0.10
3.8: 0.45 0.00 0.04 0.05 0.08
4.0: 0.39 0.00 0.04 0.02 0.07
4.2: 0.44 0.00 0.06 0.02 0.08

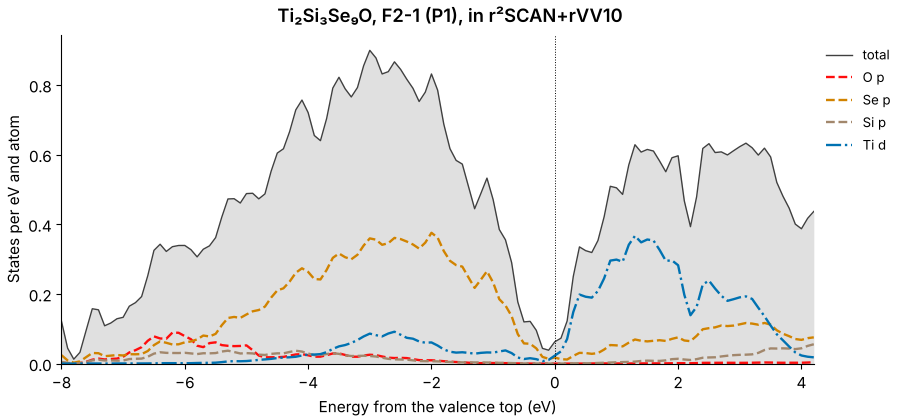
Density of states of F2-1, smeared by 0.1 eV. The gap on the k-mesh is 0.05 eV. The valence top has most weight on Se p, and the conduction bottom on Ti d. No bands along a path were calculated for this cell of 60 atoms.

F2-18, an ordering of polymorph F2, has 60 atoms in the cell that was calculated.
Relaxed:
P1; a 3.557, b 14.384, c 28.181, α 86.3, β 89.2, γ 88.1
Ti 0.957 0.040 0.105
Ti 0.100 0.455 0.019
Ti 0.640 0.353 0.931
Ti 0.985 0.706 0.518
Ti 0.559 0.561 0.107
Ti 0.474 0.939 0.016
Ti 0.947 0.908 0.699
Ti 0.465 0.806 0.609
Si 0.699 0.210 0.511
Si 0.918 0.104 0.405
Si 0.968 0.963 0.330
Si 0.962 0.100 0.237
Si 0.270 0.229 0.829
Si 0.399 0.415 0.730
Si 0.503 0.317 0.618
Si 0.503 0.606 0.426
Si 0.509 0.466 0.319
Si 0.506 0.621 0.240
Si 0.978 0.858 0.921
Si 0.980 0.746 0.829
Se 0.188 0.301 0.485
Se 0.829 0.066 0.485
Se 0.417 0.190 0.376
Se 0.020 0.377 0.297
Se 0.452 0.201 0.229
Se 0.965 0.978 0.191
Se 0.440 0.154 0.108
Se 0.084 0.420 0.103
Se 0.959 0.059 0.010
Se 0.624 0.318 0.013
Se 0.125 0.472 0.922
Se 0.183 0.226 0.910
Se 0.328 0.384 0.812
Se 0.783 0.144 0.804
Se 0.429 0.024 0.699
Se 0.461 0.275 0.698
Se 0.991 0.411 0.595
Se 0.604 0.172 0.591
Se 0.471 0.826 0.509
Se 0.505 0.574 0.506
Se 0.993 0.705 0.408
Se 0.540 0.463 0.400
Se 0.482 0.867 0.320
Se 0.993 0.723 0.234
Se 0.549 0.502 0.193
Se 0.046 0.675 0.110
Se 0.476 0.898 0.098
Se 0.582 0.576 0.013
Se 0.991 0.807 0.998
Se 0.466 0.960 0.908
Se 0.948 0.884 0.788
Se 0.494 0.649 0.819
Se 0.886 0.513 0.714
Se 0.461 0.771 0.693
Se 0.953 0.927 0.604
Se 0.984 0.672 0.601
O 0.955 0.001 0.383
O 0.963 0.053 0.292
O 0.495 0.572 0.296
O 0.981 0.773 0.886
Ti has 5 or 6 Se at 2.34–2.79 Å; Si has 4 Se/O at 1.61–2.33 Å.
By those neighbours, the Ti polyhedra share edges with one another and form chains; the Si polyhedra share corners with one another and form chains. All the bonds between cations and anions together form sheets.
Volume 23.96 Å³/atom. Energy +9.2 meV/atom above DFT's lowest, where the learned potential had +9.2 above its own lowest of these.
On the final k-mesh, 7×2×1, the largest force is 0.078 eV/Å.
The gap is 0.03 eV, and direct.
The valence top lies at k = (0.000, 0.000, 0.000) in the calculated cell's axes, and is 62% Se p and 37% Ti d. Its inverse masses along x, y and z are 2.14, 0.01 and 0.00 per electron mass.
The conduction bottom lies at k = (0.000, 0.000, 0.000) in the calculated cell's axes, and is 80% Ti d, 14% Se p and 3% Se d. Its inverse masses along x, y and z are 3.33, 0.28 and 0.00 per electron mass.
The relaxation and the bands in r²SCAN+rVV10 took 21534 s on 16 CPU cores (Intel(R) Xeon(R) Processor @ 2.80GHz).

F2-3, an ordering of polymorph F2, has 60 atoms in the cell that was calculated.
Its relaxation, from the learned potential's structure, with the volume in Å³/atom, the pressure in GPa, the largest force in eV/Å and the energy in meV/atom above the last step's:
23.432 +1.15 0.177 +2.98
23.849 +0.72 0.169 +1.72
24.073 +0.13 0.099 +0.07
24.140 +0.02 0.029 0.00
Relaxed:
P1; a 3.566, b 14.503, c 28.123, α 94.0, β 93.4, γ 90.3
Ti 0.310 0.202 0.488
Ti 0.988 0.041 0.892
Ti 0.034 0.449 0.979
Ti 0.774 0.315 0.403
Ti 0.495 0.559 0.894
Ti 0.527 0.939 0.981
Ti 0.149 0.909 0.296
Ti 0.680 0.803 0.382
Si 0.850 0.110 0.582
Si 0.884 0.984 0.668
Si 0.929 0.112 0.762
Si 0.578 0.351 0.068
Si 0.640 0.229 0.180
Si 0.703 0.411 0.279
Si 0.225 0.712 0.475
Si 0.328 0.608 0.588
Si 0.395 0.455 0.682
Si 0.433 0.616 0.759
Si 0.067 0.857 0.076
Si 0.100 0.746 0.167
Se 0.818 0.319 0.499
Se 0.815 0.069 0.503
Se 0.360 0.208 0.599
Se 0.903 0.368 0.704
Se 0.436 0.211 0.773
Se 0.946 0.986 0.805
Se 0.490 0.154 0.891
Se 0.994 0.417 0.896
Se 0.032 0.058 0.988
Se 0.536 0.316 0.989
Se 0.087 0.451 0.086
Se 0.593 0.211 0.098
Se 0.650 0.383 0.197
Se 0.151 0.146 0.207
Se 0.654 0.023 0.299
Se 0.729 0.277 0.314
Se 0.281 0.428 0.407
Se 0.274 0.175 0.404
Se 0.733 0.812 0.492
Se 0.262 0.575 0.507
Se 0.843 0.695 0.617
Se 0.357 0.457 0.601
Se 0.387 0.888 0.677
Se 0.937 0.717 0.764
Se 0.453 0.500 0.808
Se 0.996 0.672 0.891
Se 0.488 0.901 0.898
Se 0.540 0.568 0.989
Se 0.032 0.808 0.998
Se 0.575 0.957 0.089
Se 0.111 0.884 0.207
Se 0.604 0.650 0.178
Se 0.211 0.511 0.293
Se 0.646 0.770 0.299
Se 0.187 0.921 0.392
Se 0.179 0.673 0.396
O 0.861 0.021 0.614
O 0.902 0.074 0.705
O 0.406 0.561 0.705
O 0.079 0.772 0.110
Ti has 5 or 6 Se at 2.34–2.73 Å; Si has 4 Se/O at 1.61–2.33 Å.
By those neighbours, the Ti polyhedra share edges with one another and form chains; the Si polyhedra share corners with one another and form chains. All the bonds between cations and anions together form sheets.

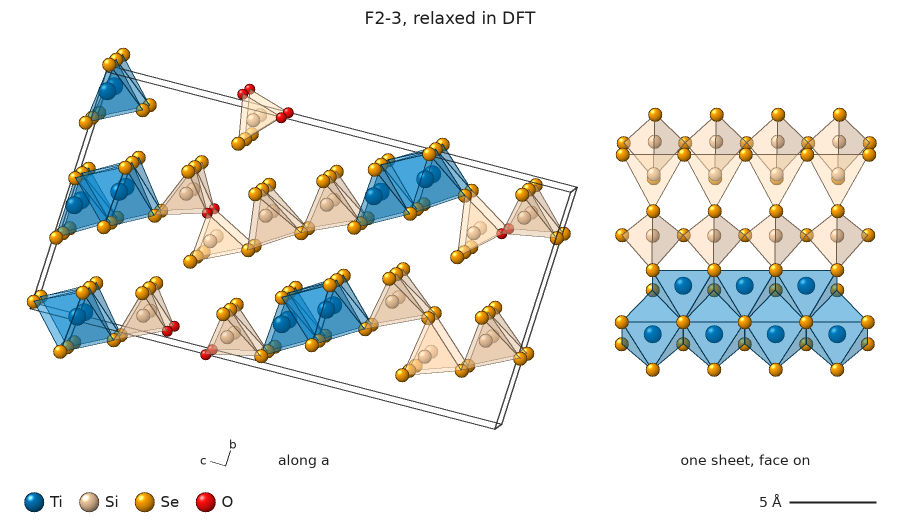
F2-3, relaxed in DFT, seen along a (left) and as one sheet, face on (right), with its conventional cell outlined. Polyhedra are drawn round Ti and Si.

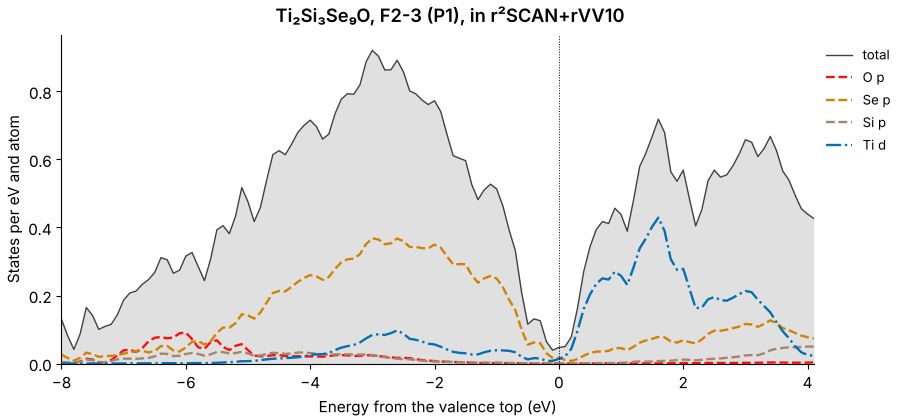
Density of states of F2-3, smeared by 0.1 eV. The gap on the k-mesh is 0.12 eV. The valence top has most weight on Se p, and the conduction bottom on Ti d. No bands along a path were calculated for this cell of 60 atoms.

F2-5, an ordered state, has 60 atoms in the cell that was calculated.
Its relaxation, from the learned potential's structure, with the volume in Å³/atom, the pressure in GPa, the largest force in eV/Å and the energy in meV/atom above the last step's:
23.425 +1.07 0.267 +2.80
23.815 +0.75 0.258 +1.80
24.099 +0.10 0.107 +0.12
24.141 -0.03 0.080 +0.05
24.124 -0.03 0.020 0.00
Relaxed:
P1; a 3.563, b 14.483, c 28.160, α 95.2, β 90.2, γ 90.0
Ti 0.455 0.204 0.488
Ti 0.971 0.045 0.891
Ti 0.967 0.452 0.982
Ti 0.457 0.401 0.305
Ti 0.955 0.299 0.396
Ti 0.465 0.557 0.896
Ti 0.475 0.942 0.978
Ti 0.992 0.907 0.286
Si 0.956 0.114 0.581
Si 0.960 0.988 0.666
Si 0.964 0.116 0.762
Si 0.468 0.358 0.073
Si 0.463 0.227 0.182
Si 0.491 0.724 0.485
Si 0.464 0.606 0.591
Si 0.457 0.450 0.681
Si 0.460 0.611 0.761
Si 0.978 0.857 0.070
Si 0.982 0.745 0.158
Si 0.495 0.806 0.370
Se 0.956 0.323 0.495
Se 0.954 0.071 0.502
Se 0.457 0.213 0.597
Se 0.958 0.363 0.702
Se 0.464 0.216 0.774
Se 0.968 0.989 0.803
Se 0.472 0.158 0.891
Se 0.965 0.415 0.899
Se 0.975 0.062 0.986
Se 0.467 0.321 0.993
Se 0.969 0.458 0.092
Se 0.468 0.218 0.100
Se 0.456 0.374 0.214
Se 0.964 0.135 0.200
Se 0.490 0.021 0.295
Se 0.955 0.265 0.311
Se 0.455 0.419 0.400
Se 0.455 0.165 0.404
Se 0.992 0.818 0.509
Se 0.478 0.581 0.510
Se 0.965 0.688 0.624
Se 0.454 0.453 0.601
Se 0.460 0.893 0.674
Se 0.960 0.712 0.767
Se 0.462 0.495 0.809
Se 0.965 0.669 0.891
Se 0.471 0.904 0.895
Se 0.467 0.572 0.991
Se 0.975 0.810 0.992
Se 0.479 0.958 0.085
Se 0.994 0.885 0.198
Se 0.482 0.650 0.171
Se 0.958 0.516 0.305
Se 0.490 0.769 0.291
Se 0.995 0.908 0.386
Se 0.495 0.674 0.405
O 0.958 0.027 0.613
O 0.962 0.079 0.705
O 0.459 0.556 0.707
O 0.979 0.769 0.102
Ti has 5 or 6 Se at 2.34–2.83 Å; Si has 4 Se/O at 1.61–2.33 Å.
By those neighbours, the Ti polyhedra share edges with one another and form chains; the Si polyhedra share corners with one another and form chains. All the bonds between cations and anions together form sheets.

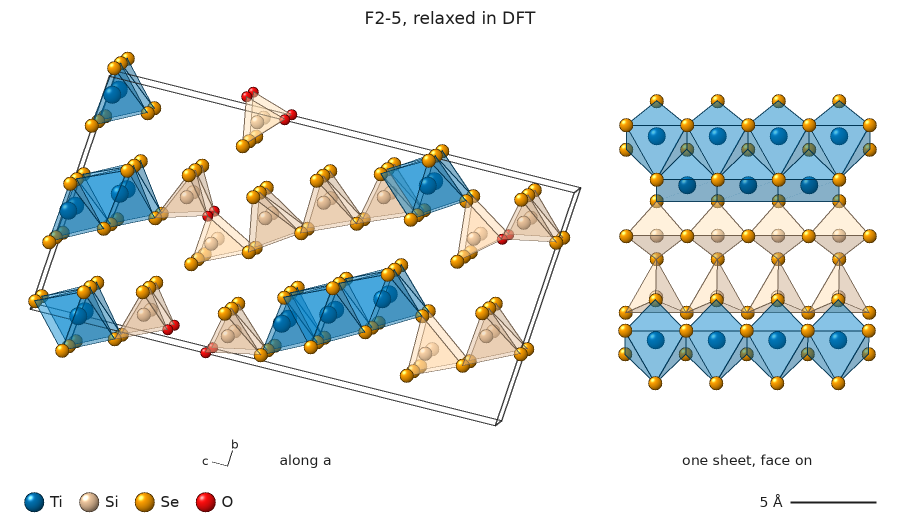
F2-5, relaxed in DFT, seen along a (left) and as one sheet, face on (right), with its conventional cell outlined. Polyhedra are drawn round Ti and Si.

Volume 24.12 Å³/atom. Energy +5.7 meV/atom above DFT's lowest, where the learned potential had +6.7 above its own lowest of these.
On the final k-mesh, 9×3×2, the largest force is 0.069 eV/Å.
It is a metal, with 0.069 states per eV and atom at the Fermi level, whose weight in the atoms' spheres is 57% Ti d and 40% Se p.
The relaxation and the bands in r²SCAN+rVV10 took 21767 s on 16 CPU cores (AMD EPYC), not counting earlier runs of it.
The density of states per eV and atom, smeared by 0.1 eV, against the energy in eV from the Fermi level. An orbital's share counts only what lies in the atoms' spheres. Energies with no states are left out. Columns: total, O p, Ti d, Se p.
-8.0: 0.16 0.00 0.00 0.03
-7.8: 0.11 0.00 0.00 0.02
-7.6: 0.09 0.01 0.00 0.02
-7.4: 0.10 0.01 0.00 0.02
-7.2: 0.15 0.02 0.00 0.03
-7.0: 0.20 0.03 0.00 0.03
-6.8: 0.25 0.05 0.00 0.04
-6.6: 0.26 0.07 0.00 0.04
-6.4: 0.24 0.06 0.00 0.04
-6.2: 0.32 0.09 0.00 0.05
-6.0: 0.26 0.08 0.00 0.04
-5.8: 0.27 0.06 0.00 0.05
-5.6: 0.31 0.04 0.00 0.08
-5.4: 0.39 0.06 0.00 0.10
-5.2: 0.43 0.05 0.01 0.12
-5.0: 0.45 0.04 0.01 0.13
-4.8: 0.55 0.02 0.01 0.18
-4.6: 0.54 0.02 0.01 0.18
-4.4: 0.64 0.02 0.02 0.22
-4.2: 0.65 0.02 0.02 0.23
-4.0: 0.71 0.02 0.02 0.26
-3.8: 0.71 0.02 0.03 0.26
-3.6: 0.72 0.02 0.03 0.27
-3.4: 0.73 0.02 0.05 0.28
-3.2: 0.83 0.02 0.06 0.32
-3.0: 0.93 0.02 0.08 0.37
-2.8: 0.87 0.02 0.09 0.35
-2.6: 0.93 0.02 0.10 0.38
-2.4: 0.83 0.01 0.08 0.35
-2.2: 0.77 0.01 0.06 0.34
-2.0: 0.69 0.01 0.04 0.31
-1.8: 0.70 0.01 0.04 0.33
-1.6: 0.61 0.00 0.03 0.29
-1.4: 0.52 0.00 0.03 0.25
-1.2: 0.54 0.00 0.03 0.27
-1.0: 0.48 0.00 0.03 0.24
-0.8: 0.45 0.00 0.04 0.22
-0.6: 0.21 0.00 0.02 0.11
-0.4: 0.11 0.00 0.01 0.05
-0.2: 0.09 0.00 0.01 0.04
0.0: 0.06 0.00 0.02 0.02
0.2: 0.12 0.00 0.07 0.01
0.4: 0.19 0.00 0.11 0.02
0.6: 0.37 0.00 0.23 0.03
0.8: 0.48 0.00 0.29 0.04
1.0: 0.45 0.00 0.28 0.04
1.2: 0.51 0.00 0.30 0.06
1.4: 0.57 0.00 0.35 0.06
1.6: 0.72 0.00 0.44 0.08
1.8: 0.55 0.00 0.32 0.06
2.0: 0.47 0.00 0.22 0.06
2.2: 0.45 0.00 0.15 0.07
2.4: 0.62 0.00 0.22 0.10
2.6: 0.53 0.00 0.18 0.09
2.8: 0.57 0.00 0.19 0.10
3.0: 0.67 0.00 0.22 0.12
3.2: 0.66 0.00 0.20 0.12
3.4: 0.56 0.00 0.14 0.11
3.6: 0.52 0.00 0.10 0.10
3.8: 0.47 0.00 0.04 0.09

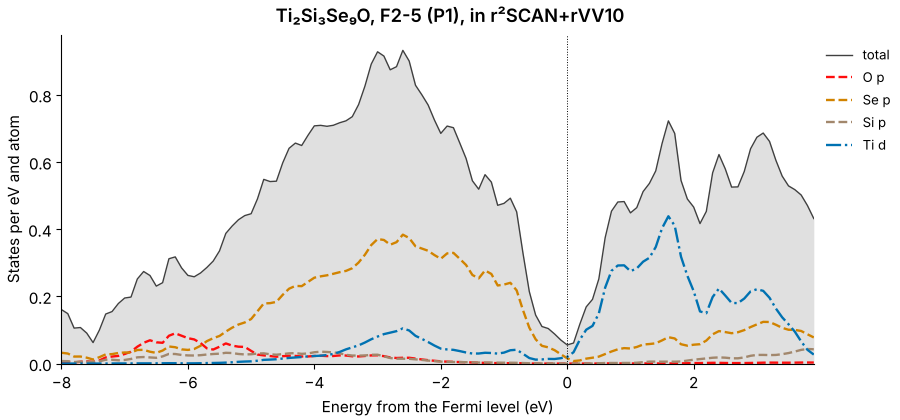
Density of states of F2-5, smeared by 0.1 eV. It is a metal. No bands along a path were calculated for this cell of 60 atoms.

F2-68, an ordering of polymorph F2, has 60 atoms in the cell that was calculated.
Relaxed:
P1; a 3.560, b 14.489, c 28.374, α 86.4, β 89.6, γ 88.5
Ti 0.131 0.960 0.885
Ti 0.036 0.560 0.975
Ti 0.432 0.689 0.394
Ti 0.738 0.294 0.488
Ti 0.216 0.396 0.577
Ti 0.566 0.444 0.892
Ti 0.778 0.101 0.305
Ti 0.257 0.204 0.394
Si 0.939 0.800 0.477
Si 0.051 0.885 0.589
Si 0.062 0.016 0.669
Si 0.093 0.883 0.759
Si 0.500 0.654 0.066
Si 0.433 0.772 0.178
Si 0.429 0.588 0.274
Si 0.641 0.530 0.679
Si 0.615 0.378 0.760
Si 0.649 0.063 0.972
Si 0.758 0.132 0.088
Si 0.768 0.256 0.172
Se 0.444 0.700 0.495
Se 0.987 0.935 0.512
Se 0.563 0.794 0.613
Se 0.129 0.620 0.697
Se 0.602 0.783 0.770
Se 0.119 0.010 0.800
Se 0.655 0.847 0.891
Se 0.047 0.587 0.893
Se 0.154 0.961 0.985
Se 0.517 0.692 0.988
Se 0.011 0.553 0.082
Se 0.461 0.792 0.097
Se 0.430 0.617 0.193
Se 0.922 0.854 0.206
Se 0.292 0.985 0.305
Se 0.428 0.724 0.308
Se 0.949 0.576 0.404
Se 0.922 0.829 0.399
Se 0.252 0.176 0.492
Se 0.222 0.430 0.495
Se 0.727 0.278 0.585
Se 0.688 0.518 0.599
Se 0.551 0.110 0.681
Se 0.125 0.277 0.766
Se 0.574 0.497 0.806
Se 0.076 0.331 0.893
Se 0.628 0.100 0.894
Se 0.547 0.441 0.986
Se 0.702 0.193 0.011
Se 0.270 0.037 0.106
Se 0.777 0.122 0.217
Se 0.258 0.353 0.182
Se 0.936 0.489 0.291
Se 0.263 0.237 0.310
Se 0.768 0.083 0.398
Se 0.738 0.334 0.404
O 0.060 0.983 0.615
O 0.076 0.923 0.703
O 0.629 0.427 0.705
O 0.768 0.225 0.117
Ti has 5 or 6 Se at 2.34–2.88 Å; Si has 4 Se/O at 1.62–2.35 Å.
By those neighbours, the Ti polyhedra share edges with one another and form chains; the Si polyhedra share corners with one another and form chains. All the bonds between cations and anions together form sheets.
Volume 24.34 Å³/atom. Energy +13.4 meV/atom above DFT's lowest, where the learned potential had +13.6 above its own lowest of these.
On the final k-mesh, 7×2×1, the largest force is 0.064 eV/Å.
The gap is 0.03 eV, and direct to within rounding.
The valence top lies at k = (0.000, 0.500, 0.000) in the calculated cell's axes, and is 62% Se p and 37% Ti d. Its inverse masses along x, y and z are 1.85, 0.00 and 0.00 per electron mass.
The conduction bottom lies at k = (0.000, 0.000, 0.000) in the calculated cell's axes, and is 80% Ti d, 13% Se p and 3% Se d. Its inverse masses along x, y and z are 3.42, 0.06 and 0.00 per electron mass.
The relaxation and the bands in r²SCAN+rVV10 took 10293 s on 16 CPU cores (AMD EPYC), not counting earlier runs of it.

F3-1, one ordering of polymorph F3, has 15 atoms in the cell that was calculated.
Its relaxation, from the learned potential's structure, with the volume in Å³/atom, the pressure in GPa, the largest force in eV/Å and the energy in meV/atom above the last step's:
23.491 +1.04 0.154 +2.20
23.963 +0.55 0.157 +1.01
24.115 +0.05 0.066 +0.09
24.156 +0.02 0.021 0.00
24.143 +0.03 0.003 0.00
Relaxed:
Cm; a 14.068, b 3.552, c 14.545, α 90.0, β 94.7, γ 90.0
Ti 2a 0.320 0.500 0.115
Ti 2a 0.221 0.000 0.288
Si 2a 0.400 0.000 0.933
Si 2a 0.406 0.000 0.524
Si 2a 0.014 0.500 0.758
Se 2a 0.114 0.000 0.738
Se 2a 0.103 0.500 0.291
Se 2a 0.001 0.000 0.488
Se 2a 0.197 0.000 0.103
Se 2a 0.455 0.000 0.082
Se 2a 0.296 0.500 0.906
Se 2a 0.362 0.500 0.275
Se 2a 0.371 0.000 0.676
Se 2a 0.256 0.000 0.460
O 2a 0.486 0.000 0.866
Ti has 5 or 6 Se at 2.35–2.69 Å; Si has 4 Se/O at 1.62–2.31 Å.
By those neighbours, the Ti polyhedra share edges with one another and form chains; the Si polyhedra share corners with one another and form chains. All the bonds between cations and anions together form sheets.

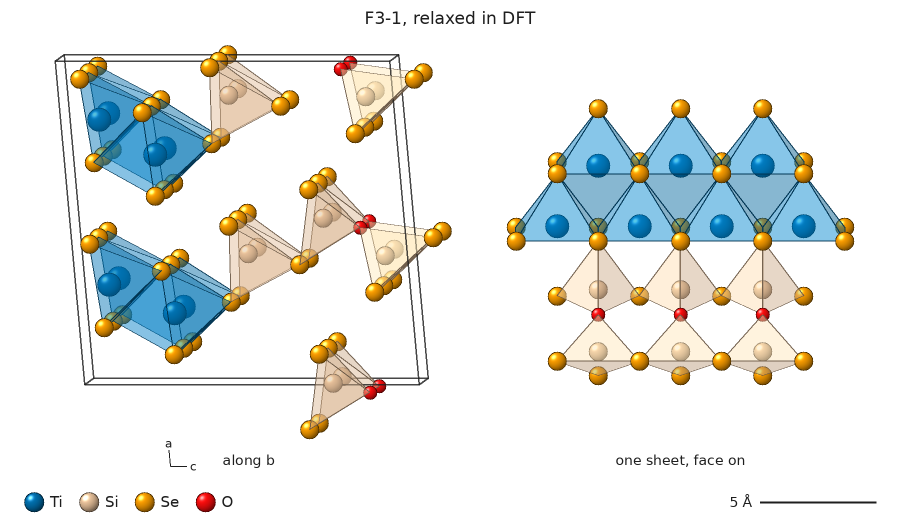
F3-1, relaxed in DFT, seen along b (left) and as one sheet, face on (right), with its conventional cell outlined. Polyhedra are drawn round Ti and Si.

Volume 24.14 Å³/atom. Energy +6.1 meV/atom above DFT's lowest, where the learned potential had +6.5 above its own lowest of these.
On the final k-mesh, 7×4×2, the largest force is 0.021 eV/Å.
The gap is 0.36 eV, and the smallest direct one 0.38 eV.
The valence top lies at M_2, and is 69% Se p and 30% Ti d. Its inverse masses along x, y and z are 0.04, 2.37 and 0.09 per electron mass.
The conduction bottom lies at A, and is 76% Ti d, 17% Se p and 3% Se d. Its inverse masses along x, y and z are 0.36, 2.23 and 0.09 per electron mass.
The relaxation and the bands in r²SCAN+rVV10 took 1298 s on 16 CPU cores (AMD EPYC).
In our DFT code, on that code's own k-mesh, r²SCAN without rVV10 gives a gap of 0.37 eV and the hybrid with 13.1% exact exchange 1.00 eV. That share is 1/ε∞, with ε∞ = 7.66 from r²SCAN's linear response for S4, since this one's own ε∞ wasn't calculated. Adding the shift gives 0.99 eV.
The bands nearest the valence top, in eV from it:
Γ: -1.50 -1.23 -1.05 -0.94 -0.81 -0.56 -0.34 -0.03 0.37 0.83 1.33 1.45 1.54 1.70 1.81 1.98
C: -2.46 -2.26 -2.15 -1.88 -1.75 -1.66 -1.19 -0.71 0.60 0.78 1.41 1.45 1.70 1.91 2.25 2.46
C_2: -2.46 -2.26 -2.15 -1.88 -1.75 -1.66 -1.19 -0.71 0.60 0.78 1.41 1.45 1.70 1.91 2.25 2.46
Y_2: -1.99 -1.59 -1.26 -1.26 -1.01 -0.88 -0.28 -0.01 0.45 0.93 1.21 1.40 1.54 1.73 1.76 2.07
M_2: -1.89 -1.56 -1.34 -1.26 -1.03 -0.88 -0.29 0.00 0.45 0.92 1.24 1.40 1.56 1.66 1.72 2.08
D: -2.41 -2.34 -2.16 -1.94 -1.71 -1.68 -1.14 -0.70 0.61 0.78 1.38 1.45 1.69 1.90 2.24 2.45
D_2: -2.41 -2.34 -2.16 -1.94 -1.71 -1.68 -1.14 -0.70 0.61 0.78 1.38 1.45 1.69 1.90 2.24 2.45
A: -1.53 -1.30 -1.05 -0.99 -0.81 -0.71 -0.35 -0.02 0.36 0.84 1.32 1.45 1.52 1.70 1.85 1.95
L_2: -2.43 -2.34 -2.23 -1.91 -1.75 -1.65 -1.18 -0.66 0.59 0.79 1.35 1.46 1.73 1.89 2.20 2.45
V_2: -2.40 -2.33 -2.15 -1.86 -1.77 -1.68 -1.11 -0.72 0.58 0.79 1.38 1.46 1.71 1.89 2.28 2.48
0.25 of the way from Γ to C: -1.81 -1.59 -1.50 -1.32 -1.05 -0.74 -0.64 -0.32 0.60 0.79 1.22 1.58 1.61 1.80 2.37 2.50
0.5 of the way from Γ to C: -2.16 -2.05 -1.96 -1.52 -1.47 -1.28 -0.92 -0.69 0.63 0.88 1.16 1.56 1.61 1.71 2.37 2.64
0.75 of the way from Γ to C: -2.51 -2.31 -2.04 -1.92 -1.63 -1.51 -1.06 -0.83 0.70 0.71 1.34 1.46 1.63 1.85 2.36 2.56
0.25 of the way from C_2 to Y_2: -2.32 -2.14 -1.91 -1.85 -1.63 -1.62 -1.13 -0.84 0.67 0.84 1.32 1.60 1.62 1.99 2.26 2.48
0.5 of the way from C_2 to Y_2: -2.18 -2.04 -1.67 -1.57 -1.47 -1.36 -1.06 -0.76 0.61 1.01 1.18 1.67 1.73 1.84 2.40 2.48
0.75 of the way from C_2 to Y_2: -2.05 -1.74 -1.62 -1.34 -1.24 -1.04 -0.73 -0.33 0.75 0.82 1.30 1.53 1.63 1.88 2.44 2.56
0.25 of the way from Y_2 to Γ: -1.90 -1.54 -1.34 -1.23 -0.91 -0.87 -0.29 -0.01 0.44 0.92 1.23 1.41 1.53 1.72 1.76 2.06
0.5 of the way from Y_2 to Γ: -1.71 -1.50 -1.27 -1.16 -0.84 -0.76 -0.31 -0.02 0.41 0.89 1.29 1.42 1.51 1.72 1.77 2.02
0.75 of the way from Y_2 to Γ: -1.59 -1.34 -1.08 -1.04 -0.82 -0.62 -0.33 -0.03 0.38 0.85 1.32 1.44 1.52 1.71 1.80 1.99
0.25 of the way from Γ to M_2: -1.58 -1.37 -1.08 -1.06 -0.82 -0.62 -0.33 -0.02 0.38 0.85 1.32 1.44 1.51 1.71 1.81 1.98
0.5 of the way from Γ to M_2: -1.70 -1.58 -1.24 -1.16 -0.84 -0.80 -0.32 -0.01 0.41 0.90 1.28 1.42 1.49 1.71 1.80 2.02
0.75 of the way from Γ to M_2: -1.88 -1.60 -1.27 -1.23 -0.99 -0.87 -0.30 0.00 0.44 0.92 1.24 1.41 1.52 1.72 1.73 2.06
0.25 of the way from M_2 to D: -1.90 -1.80 -1.61 -1.36 -1.25 -1.08 -0.74 -0.33 0.75 0.83 1.32 1.51 1.65 1.86 2.40 2.57
0.5 of the way from M_2 to D: -2.20 -1.98 -1.80 -1.53 -1.48 -1.36 -1.08 -0.78 0.60 1.02 1.17 1.69 1.72 1.85 2.41 2.45
0.75 of the way from M_2 to D: -2.27 -2.14 -1.95 -1.88 -1.71 -1.59 -1.12 -0.82 0.66 0.84 1.32 1.59 1.61 1.99 2.34 2.49
0.25 of the way from D_2 to A: -2.33 -2.29 -2.23 -1.98 -1.57 -1.49 -1.05 -0.87 0.71 0.72 1.31 1.46 1.68 1.85 2.31 2.55
0.5 of the way from D_2 to A: -2.13 -2.04 -1.92 -1.55 -1.43 -1.32 -0.93 -0.75 0.62 0.89 1.15 1.56 1.61 1.72 2.43 2.65
0.75 of the way from D_2 to A: -1.84 -1.53 -1.48 -1.47 -1.02 -0.78 -0.65 -0.41 0.60 0.79 1.22 1.58 1.61 1.79 2.38 2.54
0.25 of the way from A to Γ: -1.53 -1.28 -1.05 -0.98 -0.81 -0.69 -0.35 -0.02 0.36 0.84 1.32 1.45 1.52 1.70 1.84 1.95
0.5 of the way from A to Γ: -1.51 -1.25 -1.05 -0.97 -0.81 -0.64 -0.34 -0.02 0.37 0.84 1.32 1.45 1.53 1.70 1.83 1.96
0.75 of the way from A to Γ: -1.50 -1.24 -1.05 -0.95 -0.81 -0.58 -0.34 -0.03 0.37 0.83 1.33 1.45 1.54 1.70 1.81 1.97
0.25 of the way from L_2 to Γ: -2.33 -2.26 -2.13 -1.91 -1.62 -1.52 -1.08 -0.82 0.68 0.77 1.31 1.50 1.63 1.88 2.31 2.56
0.5 of the way from L_2 to Γ: -2.15 -2.02 -1.85 -1.53 -1.47 -1.26 -0.94 -0.67 0.62 0.88 1.17 1.56 1.62 1.75 2.39 2.60
0.75 of the way from L_2 to Γ: -1.79 -1.54 -1.49 -1.34 -1.05 -0.72 -0.63 -0.31 0.60 0.80 1.23 1.58 1.61 1.80 2.36 2.49
0.25 of the way from Γ to V_2: -1.77 -1.55 -1.48 -1.32 -1.04 -0.72 -0.62 -0.30 0.60 0.80 1.23 1.58 1.61 1.80 2.36 2.49
0.5 of the way from Γ to V_2: -2.16 -2.03 -1.85 -1.54 -1.43 -1.26 -0.95 -0.66 0.63 0.88 1.17 1.56 1.62 1.75 2.37 2.61
0.75 of the way from Γ to V_2: -2.44 -2.21 -2.03 -1.88 -1.63 -1.54 -1.07 -0.83 0.68 0.77 1.32 1.51 1.60 1.88 2.36 2.57
The density of states per eV and atom, smeared by 0.1 eV, against the energy in eV from the valence top. An orbital's share counts only what lies in the atoms' spheres. Energies with no states are left out. Columns: total, O p, Si p, Ti d, Se p.
-8.0: 0.11 0.00 0.00 0.00 0.02
-7.8: 0.12 0.01 0.00 0.00 0.02
-7.6: 0.21 0.02 0.01 0.00 0.04
-7.4: 0.26 0.02 0.02 0.00 0.05
-7.2: 0.17 0.03 0.02 0.00 0.04
-7.0: 0.01 0.00 0.00 0.00 0.00
-6.8: 0.15 0.02 0.01 0.00 0.02
-6.6: 0.47 0.10 0.04 0.00 0.08
-6.4: 0.43 0.11 0.04 0.00 0.06
-6.2: 0.48 0.16 0.04 0.00 0.06
-6.0: 0.16 0.07 0.01 0.00 0.02
-5.8: 0.10 0.03 0.01 0.00 0.01
-5.6: 0.22 0.05 0.02 0.00 0.04
-5.4: 0.12 0.01 0.01 0.00 0.03
-5.2: 0.34 0.02 0.02 0.00 0.11
-5.0: 0.49 0.03 0.03 0.01 0.15
-4.8: 0.39 0.01 0.02 0.01 0.13
-4.6: 0.69 0.03 0.04 0.02 0.23
-4.4: 0.66 0.02 0.03 0.01 0.23
-4.2: 0.77 0.02 0.04 0.02 0.27
-4.0: 0.75 0.03 0.04 0.02 0.26
-3.8: 0.62 0.03 0.03 0.02 0.22
-3.6: 0.67 0.03 0.03 0.03 0.25
-3.4: 0.76 0.02 0.03 0.04 0.29
-3.2: 0.91 0.03 0.03 0.06 0.36
-3.0: 1.03 0.03 0.04 0.08 0.41
-2.8: 0.94 0.02 0.03 0.09 0.38
-2.6: 0.64 0.01 0.01 0.09 0.26
-2.4: 0.73 0.01 0.01 0.08 0.31
-2.2: 0.79 0.01 0.01 0.07 0.35
-2.0: 0.66 0.00 0.01 0.05 0.30
-1.8: 0.67 0.00 0.01 0.05 0.30
-1.6: 0.84 0.00 0.01 0.06 0.39
-1.4: 0.52 0.00 0.01 0.03 0.25
-1.2: 0.46 0.00 0.00 0.03 0.22
-1.0: 0.47 0.00 0.00 0.03 0.23
-0.8: 0.60 0.00 0.00 0.04 0.30
-0.6: 0.18 0.00 0.00 0.01 0.09
-0.4: 0.20 0.00 0.00 0.02 0.10
-0.2: 0.07 0.00 0.00 0.01 0.04
0.0: 0.08 0.00 0.00 0.01 0.03
0.2: 0.02 0.00 0.00 0.01 0.00
0.4: 0.10 0.00 0.00 0.05 0.01
0.6: 0.47 0.00 0.00 0.28 0.04
0.8: 0.55 0.00 0.00 0.33 0.05
1.0: 0.25 0.00 0.00 0.15 0.03
1.2: 0.37 0.00 0.00 0.22 0.04
1.4: 0.58 0.00 0.01 0.36 0.06
1.6: 0.92 0.00 0.01 0.56 0.10
1.8: 0.66 0.00 0.01 0.41 0.07
2.0: 0.29 0.00 0.01 0.14 0.03
2.2: 0.25 0.00 0.01 0.09 0.03
2.4: 0.65 0.00 0.01 0.27 0.10
2.6: 0.62 0.00 0.01 0.23 0.10
2.8: 0.65 0.00 0.02 0.21 0.10
3.0: 0.66 0.00 0.03 0.21 0.11
3.2: 0.59 0.00 0.03 0.15 0.11
3.4: 0.66 0.00 0.03 0.13 0.13
3.6: 0.59 0.00 0.03 0.12 0.12
3.8: 0.51 0.00 0.03 0.08 0.10
4.0: 0.48 0.01 0.04 0.03 0.08
4.2: 0.49 0.01 0.06 0.02 0.08
4.4: 0.43 0.01 0.05 0.02 0.07
4.6: 0.52 0.01 0.06 0.01 0.08
4.8: 0.43 0.01 0.06 0.01 0.07
5.0: 0.44 0.01 0.07 0.01 0.07

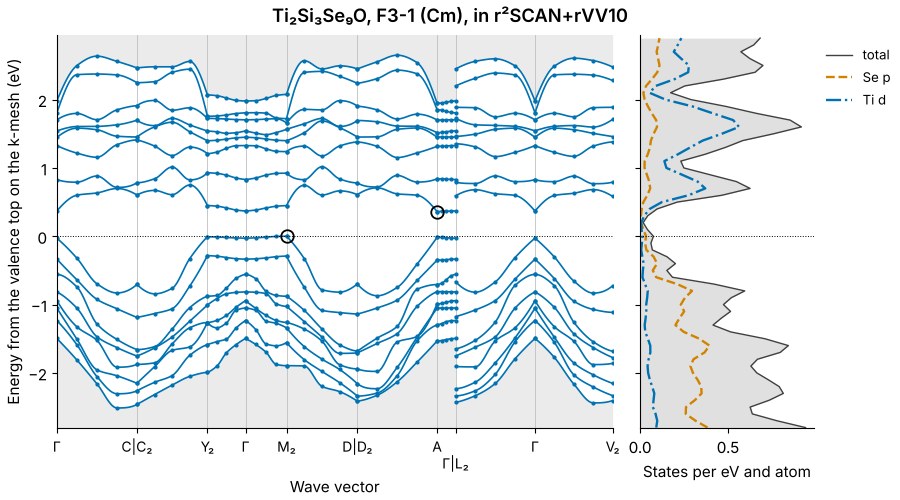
Bands and density of states of F3-1, in its cell of 15 atoms. The gap is 0.36 eV and indirect. The valence top lies at M₂ with most weight on Se p, and the conduction bottom at A with most on Ti d. Dots are calculated levels and lines join them in order of energy; only 16 bands round the valence top were kept, and any others lie in the grey areas. Rings mark the band edges.

S107, an ordered state, has 30 atoms in the cell that was calculated.
Relaxed:
P-1; a 6.823, b 6.961, c 18.759, α 82.6, β 85.3, γ 61.1
Ti 2i 0.259 0.246 0.999
Ti 2i 0.243 0.747 0.999
Si 2i 0.840 0.597 0.306
Si 2i 0.511 0.881 0.374
Si 2i 0.935 0.039 0.329
Se 2i 0.043 0.701 0.755
Se 2i 0.918 0.444 0.917
Se 2i 0.922 0.946 0.917
Se 2i 0.421 0.446 0.916
Se 2i 0.574 0.053 0.085
Se 2i 0.797 0.564 0.428
Se 2i 0.575 0.175 0.378
Se 2i 0.069 0.743 0.263
Se 2i 0.169 0.960 0.424
O 2i 0.576 0.795 0.293
Ti has 6 Se at 2.46–2.60 Å; Si has 4 Se/O at 1.66–2.32 Å.
By those neighbours, the Ti polyhedra share edges with one another and form sheets; the Si polyhedra share corners and edges with one another and form sheets. All the bonds between cations and anions together form sheets.
Volume 25.77 Å³/atom. Energy +14.6 meV/atom above DFT's lowest, where the learned potential had +14.3 above its own lowest of these.
On the final k-mesh, 4×4×2, the largest force is 0.038 eV/Å.
The gap is 0.04 eV, and direct to within 0.005 eV.
The valence top lies at Γ, and is 75% Ti d, 19% Se p and 3% Se d. Its inverse masses along x, y and z are -1.07, -1.63 and 0.01 per electron mass.
The conduction bottom lies at Y, and is 84% Ti d, 10% Se p and 4% Se d. Its inverse masses along x, y and z are 1.67, 3.91 and 0.03 per electron mass.
The relaxation and the bands in r²SCAN+rVV10 took 7705 s on 16 CPU cores (AMD EPYC), not counting earlier runs of it.

S11, an ordered state, has 45 atoms in the cell that was calculated.
Relaxed:
P1; a 3.567, b 17.299, c 18.230, α 75.1, β 87.3, γ 84.1
Ti 0.500 0.646 0.307
Ti 0.051 0.599 0.161
Ti 0.611 0.548 0.013
Ti 0.318 0.336 0.637
Ti 0.898 0.265 0.504
Ti 0.884 0.907 0.682
Si 0.654 0.573 0.792
Si 0.746 0.402 0.780
Si 0.069 0.226 0.303
Si 0.203 0.225 0.104
Si 0.302 0.038 0.151
Si 0.361 0.972 0.010
Si 0.350 0.962 0.822
Si 0.861 0.891 0.473
Si 0.948 0.691 0.455
Se 0.053 0.661 0.028
Se 0.599 0.642 0.880
Se 0.900 0.885 0.037
Se 0.601 0.498 0.162
Se 0.160 0.457 0.000
Se 0.712 0.248 0.021
Se 0.281 0.314 0.814
Se 0.496 0.709 0.175
Se 0.918 0.326 0.363
Se 0.117 0.308 0.182
Se 0.049 0.544 0.316
Se 0.432 0.168 0.513
Se 0.608 0.138 0.328
Se 0.364 0.918 0.390
Se 0.822 0.970 0.215
Se 0.331 0.383 0.504
Se 0.946 0.753 0.330
Se 0.346 0.022 0.698
Se 0.883 0.976 0.547
Se 0.879 0.760 0.545
Se 0.863 0.233 0.659
Se 0.888 0.871 0.843
Se 0.446 0.809 0.697
Se 0.155 0.609 0.710
Se 0.489 0.600 0.473
Se 0.321 0.055 0.891
Se 0.758 0.445 0.652
O 0.697 0.473 0.823
O 0.326 0.036 0.062
O 0.245 0.132 0.153
Ti has 5 or 6 Se at 2.36–2.82 Å (uncounted ones from 2.91); Si has 4 Se/O at 1.61–2.34 Å.
By those neighbours, the Ti polyhedra share edges with one another and form chains; the Si polyhedra share corners with one another and form chains. All the bonds between cations and anions together form sheets.
Volume 24.02 Å³/atom. Energy +7.9 meV/atom above DFT's lowest, where the learned potential had +7.0 above its own lowest of these.
On the final k-mesh, 7×2×2, the largest force is 0.065 eV/Å.
The gap is 0.22 eV, and direct to within 0.005 eV.
The valence top lies at k = (0.000, 0.000, 0.500) in the calculated cell's axes, and is 77% Se p and 21% Ti d. Its inverse masses along x, y and z are 2.25, 0.01 and 0.02 per electron mass.
The conduction bottom lies at k = (0.000, 0.500, 0.000) in the calculated cell's axes, and is 78% Ti d and 15% Se p. Its inverse masses along x, y and z are 3.12, 0.02 and 0.02 per electron mass.
The relaxation and the bands in r²SCAN+rVV10 took 7575 s on 16 CPU cores (Intel(R) Xeon(R) Processor @ 2.80GHz).
In our DFT code, on that code's own k-mesh, r²SCAN without rVV10 gives a gap of 0.22 eV and the hybrid with 13.1% exact exchange 0.81 eV. That share is 1/ε∞, with ε∞ = 7.66 from r²SCAN's linear response for S4, since this one's own ε∞ wasn't calculated. Adding the shift gives 0.81 eV.

S13, an ordered state, has 45 atoms in the cell that was calculated.
Its relaxation, from the learned potential's structure, with the volume in Å³/atom, the pressure in GPa, the largest force in eV/Å and the energy in meV/atom above the last step's:
23.589 +1.09 0.210 +2.55
24.063 +0.65 0.212 +1.54
24.188 +0.05 0.131 +0.17
24.156 +0.04 0.071 +0.09
24.150 +0.06 0.035 0.00
Relaxed:
P1; a 3.562, b 14.191, c 21.833, α 80.4, β 87.3, γ 88.4
Ti 0.353 0.441 0.821
Ti 0.830 0.258 0.916
Ti 0.770 0.079 0.670
Ti 0.265 0.247 0.567
Ti 0.793 0.274 0.240
Ti 0.312 0.076 0.008
Si 0.319 0.686 0.894
Si 0.285 0.898 0.766
Si 0.170 0.675 0.566
Si 0.230 0.518 0.484
Si 0.275 0.101 0.337
Si 0.214 0.872 0.437
Si 0.777 0.714 0.203
Si 0.799 0.527 0.146
Si 0.800 0.889 0.095
Se 0.821 0.428 0.913
Se 0.745 0.245 0.662
Se 0.249 0.058 0.761
Se 0.804 0.653 0.961
Se 0.878 0.437 0.745
Se 0.356 0.251 0.837
Se 0.835 0.061 0.931
Se 0.804 0.857 0.707
Se 0.337 0.622 0.807
Se 0.296 0.851 0.869
Se 0.237 0.420 0.577
Se 0.271 0.260 0.334
Se 0.226 0.033 0.437
Se 0.657 0.631 0.631
Se 0.749 0.507 0.419
Se 0.788 0.246 0.492
Se 0.294 0.057 0.595
Se 0.733 0.816 0.387
Se 0.150 0.837 0.542
Se 0.774 0.446 0.244
Se 0.302 0.243 0.007
Se 0.785 0.045 0.101
Se 0.260 0.694 0.270
Se 0.319 0.501 0.085
Se 0.316 0.253 0.168
Se 0.799 0.067 0.276
Se 0.320 0.858 0.033
O 0.202 0.626 0.503
O 0.791 0.642 0.153
O 0.783 0.822 0.162
Ti has 5 or 6 Se at 2.33–2.76 Å; Si has 4 Se/O at 1.61–2.33 Å.
By those neighbours, the Ti polyhedra share edges with one another and form chains; the Si polyhedra share corners with one another and form chains. All the bonds between cations and anions together form sheets.

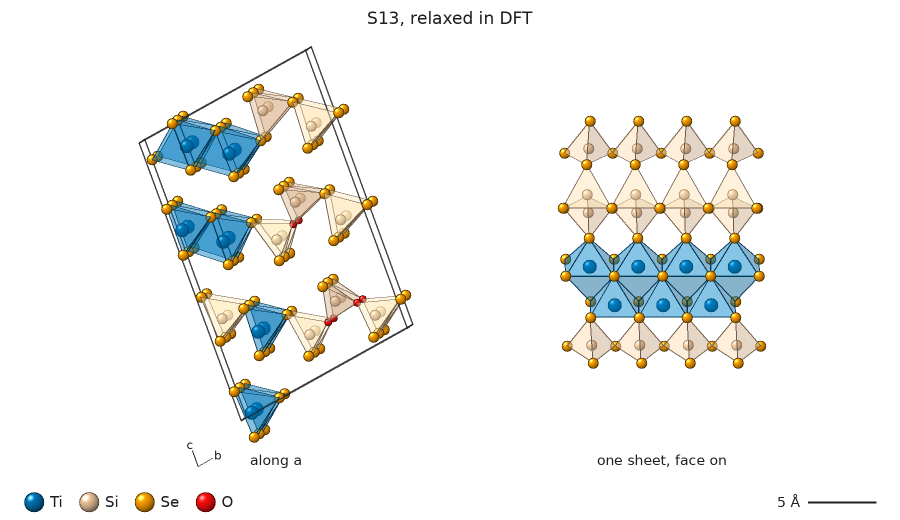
S13, relaxed in DFT, seen along a (left) and as one sheet, face on (right), with its conventional cell outlined. Polyhedra are drawn round Ti and Si.

Volume 24.15 Å³/atom. Energy +7.2 meV/atom above DFT's lowest, where the learned potential had +7.2 above its own lowest of these.
On the final k-mesh, 7×2×1, the largest force is 0.056 eV/Å.
The gap is 0.06 eV, and direct.
The valence top lies at k = (0.000, 0.500, 0.000) in the calculated cell's axes, and is 61% Se p and 38% Ti d. Its inverse masses along x, y and z are 1.84, 0.04 and -0.01 per electron mass.
The conduction bottom lies at k = (0.000, 0.500, 0.000) in the calculated cell's axes, and is 80% Ti d, 13% Se p and 3% Se d. Its inverse masses along x, y and z are 3.10, 0.02 and 0.08 per electron mass.
The relaxation and the bands in r²SCAN+rVV10 took 5484 s on 16 CPU cores (AMD EPYC).
The density of states per eV and atom, smeared by 0.1 eV, against the energy in eV from the valence top. An orbital's share counts only what lies in the atoms' spheres. Energies with no states are left out. Columns: total, O p, Si p, Ti d, Se p.
-8.0: 0.10 0.00 0.00 0.00 0.02
-7.8: 0.13 0.01 0.01 0.00 0.03
-7.6: 0.12 0.01 0.01 0.00 0.02
-7.4: 0.06 0.00 0.00 0.00 0.01
-7.2: 0.16 0.02 0.01 0.00 0.03
-7.0: 0.24 0.04 0.01 0.00 0.04
-6.8: 0.19 0.04 0.01 0.00 0.03
-6.6: 0.26 0.06 0.02 0.00 0.04
-6.4: 0.19 0.06 0.01 0.00 0.02
-6.2: 0.23 0.07 0.02 0.00 0.03
-6.0: 0.24 0.07 0.02 0.00 0.04
-5.8: 0.30 0.07 0.03 0.00 0.06
-5.6: 0.35 0.07 0.03 0.00 0.08
-5.4: 0.38 0.06 0.03 0.00 0.09
-5.2: 0.50 0.07 0.03 0.01 0.13
-5.0: 0.40 0.03 0.02 0.01 0.12
-4.8: 0.50 0.02 0.03 0.01 0.16
-4.6: 0.61 0.03 0.03 0.01 0.20
-4.4: 0.60 0.02 0.03 0.02 0.21
-4.2: 0.62 0.02 0.03 0.02 0.22
-4.0: 0.73 0.02 0.04 0.02 0.26
-3.8: 0.69 0.02 0.04 0.02 0.26
-3.6: 0.60 0.02 0.02 0.03 0.23
-3.4: 0.75 0.02 0.02 0.05 0.29
-3.2: 0.92 0.03 0.03 0.07 0.36
-3.0: 0.87 0.02 0.03 0.08 0.35
-2.8: 0.85 0.02 0.02 0.08 0.34
-2.6: 0.95 0.02 0.02 0.09 0.39
-2.4: 0.85 0.02 0.01 0.08 0.36
-2.2: 0.76 0.01 0.01 0.06 0.33
-2.0: 0.67 0.01 0.01 0.05 0.30
-1.8: 0.67 0.01 0.00 0.04 0.31
-1.6: 0.69 0.00 0.00 0.04 0.32
-1.4: 0.52 0.00 0.00 0.03 0.25
-1.2: 0.51 0.00 0.00 0.03 0.25
-1.0: 0.55 0.00 0.00 0.04 0.27
-0.8: 0.46 0.00 0.00 0.04 0.23
-0.6: 0.27 0.00 0.00 0.02 0.13
-0.4: 0.14 0.00 0.00 0.02 0.07
-0.2: 0.09 0.00 0.00 0.01 0.04
0.0: 0.07 0.00 0.00 0.02 0.02
0.2: 0.10 0.00 0.00 0.06 0.01
0.4: 0.23 0.00 0.00 0.13 0.02
0.6: 0.23 0.00 0.00 0.14 0.02
0.8: 0.46 0.00 0.00 0.28 0.03
1.0: 0.46 0.00 0.00 0.28 0.05
1.2: 0.52 0.00 0.00 0.32 0.05
1.4: 0.51 0.00 0.01 0.30 0.05
1.6: 0.70 0.00 0.01 0.42 0.08
1.8: 0.67 0.00 0.01 0.39 0.08
2.0: 0.49 0.00 0.01 0.24 0.06
2.2: 0.46 0.00 0.01 0.19 0.06
2.4: 0.51 0.00 0.01 0.18 0.08
2.6: 0.53 0.00 0.01 0.18 0.09
2.8: 0.51 0.00 0.02 0.16 0.09
3.0: 0.61 0.00 0.02 0.18 0.11
3.2: 0.76 0.00 0.03 0.23 0.14
3.4: 0.65 0.00 0.03 0.17 0.12
3.6: 0.51 0.00 0.04 0.10 0.10
3.8: 0.52 0.00 0.05 0.06 0.10
4.0: 0.44 0.00 0.05 0.03 0.08
4.2: 0.44 0.01 0.05 0.02 0.07

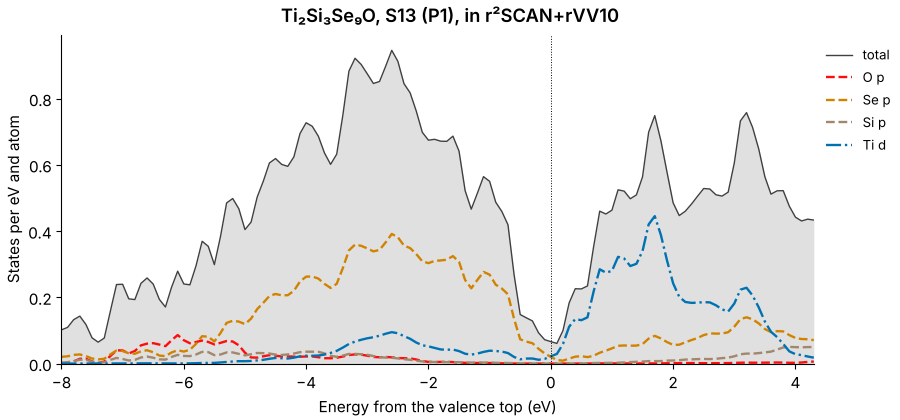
Density of states of S13, smeared by 0.1 eV. The gap on the k-mesh is 0.06 eV. The valence top has most weight on Se p, and the conduction bottom on Ti d. No bands along a path were calculated for this cell of 45 atoms.

S2, an ordered state, has 45 atoms in the cell that was calculated.
Its relaxation, from the learned potential's structure, with the volume in Å³/atom, the pressure in GPa, the largest force in eV/Å and the energy in meV/atom above the last step's:
23.374 +1.13 0.181 +2.67
23.844 +0.65 0.205 +1.61
23.963 +0.07 0.082 +0.08
23.979 +0.03 0.023 0.00
Relaxed:
P1; a 3.569, b 14.376, c 21.426, α 79.0, β 89.9, γ 89.9
Ti 0.829 0.735 0.087
Ti 0.327 0.903 0.331
Ti 0.326 0.540 0.523
Ti 0.827 0.721 0.426
Ti 0.825 0.922 0.649
Ti 0.326 0.751 0.754
Si 0.829 0.302 0.111
Si 0.827 0.497 0.199
Si 0.827 0.082 0.234
Si 0.326 0.287 0.455
Si 0.325 0.105 0.558
Si 0.333 0.306 0.786
Si 0.330 0.488 0.846
Si 0.330 0.904 0.985
Si 0.332 0.139 0.900
Se 0.829 0.562 0.095
Se 0.328 0.737 0.334
Se 0.828 0.924 0.238
Se 0.329 0.353 0.046
Se 0.326 0.530 0.260
Se 0.328 0.757 0.159
Se 0.829 0.933 0.048
Se 0.327 0.114 0.297
Se 0.828 0.335 0.210
Se 0.829 0.138 0.130
Se 0.827 0.553 0.429
Se 0.826 0.757 0.657
Se 0.326 0.950 0.555
Se 0.827 0.312 0.386
Se 0.825 0.541 0.600
Se 0.325 0.728 0.506
Se 0.826 0.918 0.408
Se 0.825 0.132 0.621
Se 0.326 0.362 0.536
Se 0.327 0.577 0.748
Se 0.330 0.746 0.990
Se 0.332 0.986 0.884
Se 0.833 0.327 0.718
Se 0.829 0.506 0.911
Se 0.825 0.754 0.830
Se 0.324 0.941 0.726
Se 0.831 0.183 0.955
O 0.326 0.172 0.488
O 0.331 0.377 0.836
O 0.333 0.198 0.827
Ti has 5 or 6 Se at 2.35–2.82 Å; Si has 4 Se/O at 1.62–2.33 Å.
By those neighbours, the Ti polyhedra share edges with one another and form chains; the Si polyhedra share corners with one another and form chains. All the bonds between cations and anions together form sheets.

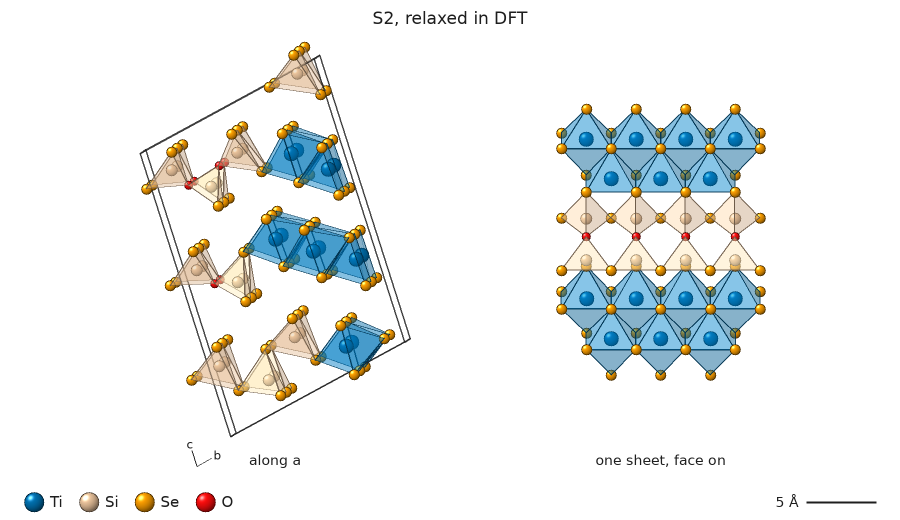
S2, relaxed in DFT, seen along a (left) and as one sheet, face on (right), with its conventional cell outlined. Polyhedra are drawn round Ti and Si.

Volume 23.98 Å³/atom. Energy +4.7 meV/atom above DFT's lowest, where the learned potential had +3.7 above its own lowest of these.
On the final k-mesh, 7×2×1, the largest force is 0.054 eV/Å.
The gap is 0.22 eV, and direct.
The valence top lies at k = (0.000, 0.000, 0.000) in the calculated cell's axes, and is 62% Se p and 37% Ti d. Its inverse masses along x, y and z are 2.02, 0.03 and 0.00 per electron mass.
The conduction bottom lies at k = (0.000, 0.000, 0.000) in the calculated cell's axes, and is 79% Ti d, 14% Se p and 3% Se d. Its inverse masses along x, y and z are 3.23, 0.03 and 0.03 per electron mass.
The relaxation and the bands in r²SCAN+rVV10 took 6514 s on 16 CPU cores (Intel(R) Xeon(R) Processor).
In our DFT code, on that code's own k-mesh, r²SCAN without rVV10 gives a gap of 0.22 eV and the hybrid with 13.1% exact exchange 0.80 eV. That share is 1/ε∞, with ε∞ = 7.66 from r²SCAN's linear response for S4, since this one's own ε∞ wasn't calculated. Adding the shift gives 0.80 eV.
The density of states per eV and atom, smeared by 0.1 eV, against the energy in eV from the valence top. An orbital's share counts only what lies in the atoms' spheres. Energies with no states are left out. Columns: total, O p, Si p, Ti d, Se p.
-8.0: 0.11 0.00 0.01 0.00 0.02
-7.8: 0.11 0.00 0.00 0.00 0.02
-7.6: 0.10 0.00 0.00 0.00 0.02
-7.4: 0.10 0.00 0.00 0.00 0.02
-7.2: 0.10 0.02 0.01 0.00 0.02
-7.0: 0.12 0.01 0.01 0.00 0.02
-6.8: 0.23 0.03 0.02 0.00 0.04
-6.6: 0.12 0.04 0.01 0.00 0.01
-6.4: 0.27 0.08 0.02 0.00 0.03
-6.2: 0.35 0.08 0.03 0.00 0.06
-6.0: 0.40 0.09 0.04 0.00 0.07
-5.8: 0.28 0.07 0.03 0.00 0.05
-5.6: 0.27 0.04 0.02 0.00 0.07
-5.4: 0.40 0.05 0.03 0.00 0.10
-5.2: 0.47 0.05 0.04 0.01 0.13
-5.0: 0.45 0.05 0.03 0.01 0.13
-4.8: 0.55 0.06 0.03 0.01 0.16
-4.6: 0.54 0.02 0.03 0.01 0.18
-4.4: 0.57 0.01 0.03 0.02 0.20
-4.2: 0.68 0.02 0.03 0.02 0.24
-4.0: 0.68 0.03 0.03 0.02 0.24
-3.8: 0.60 0.02 0.02 0.02 0.22
-3.6: 0.69 0.03 0.03 0.03 0.26
-3.4: 0.84 0.03 0.03 0.05 0.32
-3.2: 0.80 0.02 0.03 0.05 0.31
-3.0: 0.84 0.02 0.02 0.07 0.33
-2.8: 0.89 0.02 0.02 0.09 0.36
-2.6: 0.96 0.02 0.02 0.10 0.39
-2.4: 0.78 0.01 0.01 0.08 0.33
-2.2: 0.79 0.01 0.01 0.07 0.34
-2.0: 0.76 0.01 0.01 0.06 0.34
-1.8: 0.64 0.01 0.00 0.04 0.29
-1.6: 0.64 0.00 0.00 0.04 0.30
-1.4: 0.61 0.00 0.00 0.03 0.30
-1.2: 0.53 0.00 0.00 0.03 0.26
-1.0: 0.53 0.00 0.00 0.04 0.26
-0.8: 0.43 0.00 0.00 0.04 0.21
-0.6: 0.29 0.00 0.00 0.03 0.14
-0.4: 0.14 0.00 0.00 0.02 0.06
-0.2: 0.06 0.00 0.00 0.01 0.03
0.0: 0.05 0.00 0.00 0.01 0.02
0.2: 0.04 0.00 0.00 0.02 0.01
0.4: 0.18 0.00 0.00 0.11 0.01
0.6: 0.37 0.00 0.00 0.22 0.03
0.8: 0.40 0.00 0.00 0.24 0.03
1.0: 0.44 0.00 0.00 0.26 0.04
1.2: 0.46 0.00 0.00 0.27 0.05
1.4: 0.58 0.00 0.01 0.34 0.06
1.6: 0.66 0.00 0.01 0.39 0.07
1.8: 0.70 0.00 0.01 0.40 0.08
2.0: 0.53 0.00 0.01 0.29 0.06
2.2: 0.40 0.00 0.01 0.14 0.06
2.4: 0.51 0.00 0.02 0.16 0.08
2.6: 0.63 0.00 0.02 0.21 0.11
2.8: 0.58 0.00 0.02 0.20 0.10
3.0: 0.70 0.00 0.03 0.21 0.13
3.2: 0.69 0.00 0.03 0.23 0.13
3.4: 0.63 0.00 0.03 0.18 0.11
3.6: 0.52 0.00 0.04 0.10 0.10
3.8: 0.51 0.00 0.05 0.06 0.10
4.0: 0.52 0.00 0.06 0.04 0.09
4.2: 0.39 0.00 0.05 0.02 0.06

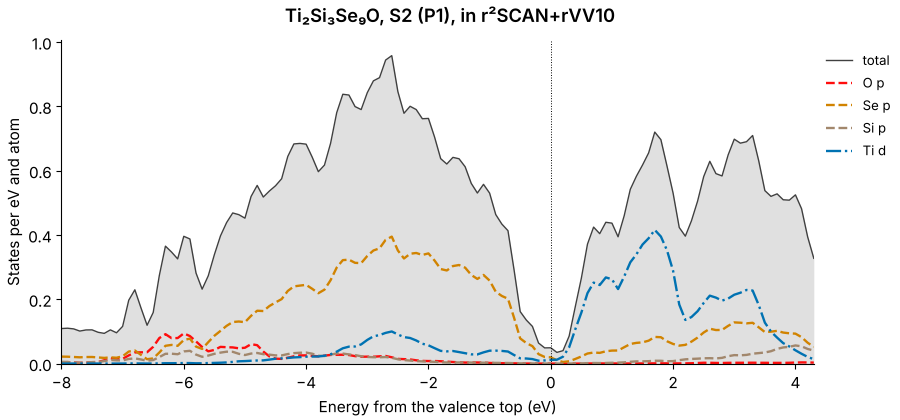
Density of states of S2, smeared by 0.1 eV. The gap on the k-mesh is 0.22 eV. The valence top has most weight on Se p, and the conduction bottom on Ti d. No bands along a path were calculated for this cell of 45 atoms.

S20, an ordered state, has 45 atoms in the cell that was calculated.
Relaxed:
P1; a 3.567, b 14.191, c 21.807, α 80.1, β 89.9, γ 89.9
Ti 0.823 0.734 0.089
Ti 0.321 0.909 0.333
Ti 0.321 0.544 0.521
Ti 0.821 0.729 0.428
Ti 0.823 0.920 0.658
Ti 0.324 0.752 0.761
Si 0.824 0.309 0.108
Si 0.823 0.474 0.181
Si 0.821 0.097 0.237
Si 0.321 0.309 0.436
Si 0.322 0.097 0.561
Si 0.327 0.302 0.790
Si 0.325 0.488 0.850
Si 0.324 0.905 0.990
Si 0.326 0.138 0.903
Se 0.824 0.563 0.085
Se 0.322 0.743 0.336
Se 0.822 0.936 0.242
Se 0.324 0.351 0.043
Se 0.322 0.495 0.244
Se 0.323 0.752 0.161
Se 0.823 0.936 0.052
Se 0.320 0.139 0.294
Se 0.824 0.146 0.133
Se 0.822 0.561 0.429
Se 0.824 0.753 0.667
Se 0.324 0.937 0.568
Se 0.822 0.346 0.369
Se 0.820 0.540 0.598
Se 0.320 0.734 0.506
Se 0.820 0.927 0.409
Se 0.821 0.136 0.620
Se 0.323 0.365 0.526
Se 0.321 0.144 0.458
Se 0.325 0.576 0.754
Se 0.324 0.746 0.994
Se 0.326 0.982 0.890
Se 0.828 0.322 0.724
Se 0.825 0.508 0.914
Se 0.823 0.757 0.836
Se 0.322 0.944 0.732
Se 0.826 0.185 0.957
O 0.823 0.361 0.169
O 0.326 0.376 0.840
O 0.327 0.194 0.831
Ti has 5 or 6 Se at 2.34–2.84 Å; Si has 4 Se/O at 1.62–2.33 Å.
By those neighbours, the Ti polyhedra share edges with one another and form chains; the Si polyhedra share corners with one another and form chains. All the bonds between cations and anions together form sheets.
Volume 24.17 Å³/atom. Energy +7.8 meV/atom above DFT's lowest, where the learned potential had +7.6 above its own lowest of these.
On the final k-mesh, 7×2×1, the largest force is 0.056 eV/Å.
The gap is 0.07 eV, and direct to within rounding.
The valence top lies at k = (0.000, 0.000, 0.000) in the calculated cell's axes, and is 61% Se p and 37% Ti d. Its inverse masses along x, y and z are 1.92, 0.00 and 0.00 per electron mass.
The conduction bottom lies at k = (0.000, 0.500, 0.000) in the calculated cell's axes, and is 80% Ti d, 13% Se p and 3% Se d. Its inverse masses along x, y and z are 3.25, 0.00 and 0.03 per electron mass.
The relaxation and the bands in r²SCAN+rVV10 took 3889 s on 16 CPU cores (Intel(R) Xeon(R) Processor).

S4, an ordered state, has 45 atoms in the cell that was calculated.
Its relaxation, from the learned potential's structure, with the volume in Å³/atom, the pressure in GPa, the largest force in eV/Å and the energy in meV/atom above the last step's:
23.417 +1.11 0.180 +2.68
23.888 +0.64 0.183 +1.59
23.998 +0.07 0.077 +0.10
24.024 +0.03 0.027 0.00
Relaxed:
Cm; a 28.245, b 3.567, c 23.822, α 90.0, β 115.7, γ 90.0
Ti 2a 0.869 0.500 0.186
Ti 2a 0.907 0.000 0.086
Ti 2a 0.125 0.500 0.336
Ti 2a 0.090 0.000 0.438
Ti 2a 0.291 0.000 0.659
Ti 2a 0.254 0.500 0.758
Si 2a 0.710 0.500 0.110
Si 2a 0.665 0.500 0.237
Si 2a 0.876 0.000 0.435
Si 2a 0.994 0.000 0.520
Si 2a 0.836 0.000 0.563
Si 2a 0.042 0.500 0.786
Si 2a 0.166 0.500 0.846
Si 2a 0.447 0.000 0.990
Si 2a 0.019 0.500 0.901
Se 2a 0.826 0.000 0.094
Se 2a 0.045 0.500 0.344
Se 2a 0.088 0.000 0.245
Se 2a 0.694 0.000 0.042
Se 2a 0.909 0.000 0.261
Se 2a 0.954 0.500 0.162
Se 2a 0.995 0.000 0.052
Se 2a 0.715 0.000 0.296
Se 2a 0.784 0.500 0.197
Se 2a 0.639 0.500 0.134
Se 2a 0.998 0.000 0.427
Se 2a 0.210 0.000 0.664
Se 2a 0.258 0.500 0.569
Se 2a 0.866 0.500 0.371
Se 2a 0.031 0.500 0.585
Se 2a 0.125 0.500 0.514
Se 2a 0.173 0.000 0.412
Se 2a 0.887 0.500 0.619
Se 2a 0.806 0.000 0.459
Se 2a 0.162 0.500 0.750
Se 2a 0.369 0.000 0.994
Se 2a 0.434 0.000 0.890
Se 2a 0.018 0.000 0.719
Se 2a 0.207 0.000 0.910
Se 2a 0.292 0.000 0.832
Se 2a 0.340 0.500 0.734
Se 2a 0.070 0.000 0.954
O 2a 0.930 0.000 0.500
O 2a 0.104 0.500 0.834
O 2a 0.009 0.500 0.828
Ti has 5 or 6 Se at 2.34–2.72 Å; Si has 4 Se/O at 1.62–2.33 Å.
By those neighbours, the Ti polyhedra share edges with one another and form chains; the Si polyhedra share corners with one another and form chains. All the bonds between cations and anions together form sheets.

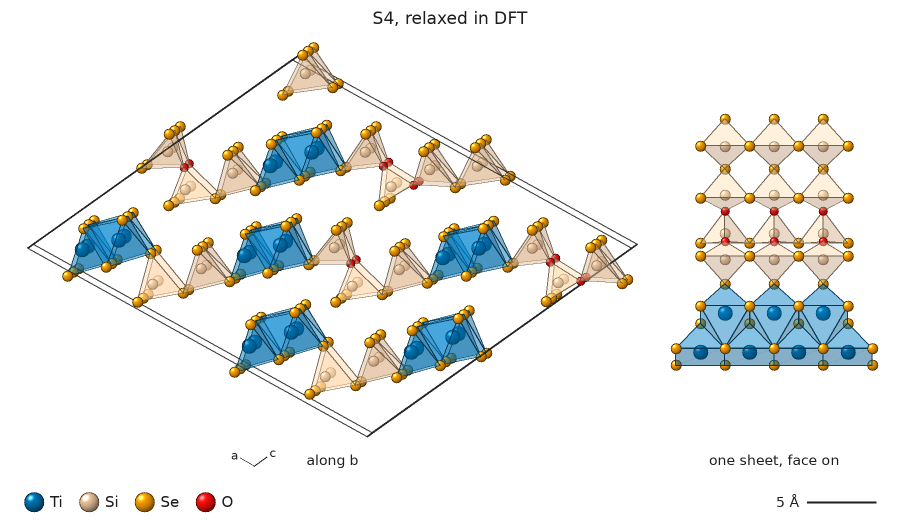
S4, relaxed in DFT, seen along b (left) and as one sheet, face on (right), with its conventional cell outlined. Polyhedra are drawn round Ti and Si.

Volume 24.02 Å³/atom. Energy +4.3 meV/atom above DFT's lowest, where the learned potential had +4.5 above its own lowest of these.
On the final k-mesh, 7×2×1, the largest force is 0.047 eV/Å.
The gap is 0.36 eV, and direct to within 0.005 eV.
The valence top lies at k = (0.000, 0.000, 0.000) in the calculated cell's axes, and is 61% Se p and 37% Ti d. Its inverse masses along x, y and z are 0.01, 1.88 and 0.00 per electron mass.
The conduction bottom lies at k = (0.000, 0.500, 0.000) in the calculated cell's axes, and is 80% Ti d, 14% Se p and 3% Se d. Its inverse masses along x, y and z are 0.03, 3.00 and 0.14 per electron mass.
The relaxation and the bands in r²SCAN+rVV10 took 7469 s on 16 CPU cores (Intel(R) Xeon(R) Processor).
In our DFT code, on that code's own k-mesh, r²SCAN without rVV10 gives a gap of 0.37 eV and the hybrid with 13.1% exact exchange 0.98 eV. That share is 1/ε∞, with ε∞ = 7.66 from r²SCAN's linear response for this state. Adding the shift gives 0.98 eV.
The density of states per eV and atom, smeared by 0.1 eV, against the energy in eV from the valence top. An orbital's share counts only what lies in the atoms' spheres. Energies with no states are left out. Columns: total, O p, Si p, Ti d, Se p.
-8.0: 0.20 0.01 0.01 0.00 0.04
-7.8: 0.18 0.01 0.01 0.00 0.04
-7.6: 0.03 0.00 0.00 0.00 0.01
-7.4: 0.06 0.00 0.00 0.00 0.01
-7.2: 0.12 0.02 0.01 0.00 0.02
-7.0: 0.13 0.01 0.01 0.00 0.02
-6.8: 0.15 0.03 0.02 0.00 0.03
-6.6: 0.19 0.05 0.02 0.00 0.03
-6.4: 0.18 0.05 0.01 0.00 0.02
-6.2: 0.26 0.07 0.02 0.00 0.04
-6.0: 0.42 0.10 0.04 0.00 0.07
-5.8: 0.31 0.06 0.03 0.00 0.06
-5.6: 0.27 0.05 0.03 0.00 0.06
-5.4: 0.44 0.06 0.04 0.00 0.11
-5.2: 0.45 0.07 0.04 0.00 0.11
-5.0: 0.43 0.05 0.03 0.01 0.12
-4.8: 0.59 0.06 0.04 0.01 0.17
-4.6: 0.52 0.02 0.03 0.01 0.17
-4.4: 0.45 0.01 0.02 0.01 0.15
-4.2: 0.62 0.02 0.03 0.02 0.21
-4.0: 0.73 0.02 0.03 0.02 0.26
-3.8: 0.69 0.02 0.03 0.02 0.26
-3.6: 0.74 0.03 0.03 0.03 0.28
-3.4: 0.77 0.02 0.02 0.04 0.30
-3.2: 0.75 0.02 0.02 0.05 0.29
-3.0: 0.84 0.02 0.03 0.07 0.33
-2.8: 0.84 0.02 0.02 0.08 0.34
-2.6: 0.92 0.02 0.02 0.10 0.37
-2.4: 0.92 0.02 0.02 0.09 0.38
-2.2: 0.78 0.01 0.01 0.07 0.34
-2.0: 0.77 0.01 0.01 0.05 0.34
-1.8: 0.80 0.01 0.01 0.05 0.37
-1.6: 0.61 0.01 0.00 0.04 0.29
-1.4: 0.55 0.00 0.00 0.03 0.27
-1.2: 0.53 0.00 0.00 0.03 0.26
-1.0: 0.62 0.00 0.00 0.05 0.30
-0.8: 0.49 0.00 0.00 0.04 0.24
-0.6: 0.24 0.00 0.00 0.02 0.12
-0.4: 0.14 0.00 0.00 0.01 0.07
-0.2: 0.09 0.00 0.00 0.01 0.04
0.0: 0.05 0.00 0.00 0.01 0.02
0.2: 0.01 0.00 0.00 0.01 0.00
0.4: 0.08 0.00 0.00 0.04 0.01
0.6: 0.33 0.00 0.00 0.19 0.03
0.8: 0.51 0.00 0.00 0.30 0.04
1.0: 0.42 0.00 0.00 0.25 0.04
1.2: 0.38 0.00 0.00 0.21 0.04
1.4: 0.47 0.00 0.00 0.28 0.05
1.6: 0.83 0.00 0.01 0.50 0.09
1.8: 0.75 0.00 0.01 0.44 0.08
2.0: 0.47 0.00 0.01 0.25 0.05
2.2: 0.39 0.00 0.01 0.14 0.05
2.4: 0.65 0.00 0.02 0.25 0.09
2.6: 0.49 0.00 0.01 0.16 0.09
2.8: 0.47 0.00 0.01 0.14 0.09
3.0: 0.65 0.00 0.02 0.22 0.12
3.2: 0.73 0.00 0.02 0.24 0.13
3.4: 0.61 0.00 0.03 0.17 0.11
3.6: 0.56 0.00 0.03 0.13 0.11
3.8: 0.55 0.00 0.05 0.08 0.11
4.0: 0.45 0.00 0.05 0.03 0.08
4.2: 0.46 0.00 0.05 0.02 0.08
4.4: 0.34 0.00 0.04 0.01 0.06

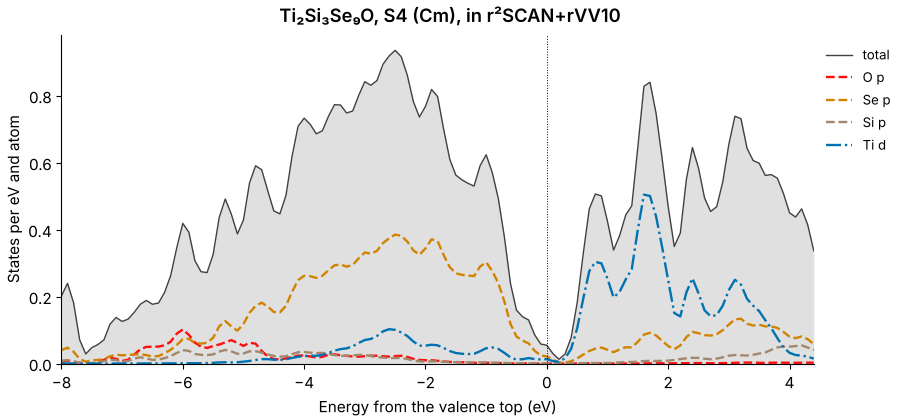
Density of states of S4, smeared by 0.1 eV. The gap on the k-mesh is 0.36 eV. The valence top has most weight on Se p, and the conduction bottom on Ti d. No bands along a path were calculated for this cell of 45 atoms.

S679, an ordered state, has 45 atoms in the cell that was calculated.
Relaxed:
P1; a 3.563, b 17.530, c 19.035, α 100.1, β 95.4, γ 95.8
Ti 0.533 0.652 0.651
Ti 0.009 0.523 0.734
Ti 0.391 0.999 0.026
Ti 0.882 0.880 0.128
Ti 0.178 0.279 0.321
Ti 0.666 0.174 0.399
Si 0.750 0.624 0.119
Si 0.625 0.417 0.076
Si 0.695 0.399 0.234
Si 0.151 0.034 0.509
Si 0.014 0.835 0.431
Si 0.068 0.792 0.583
Si 0.923 0.312 0.774
Si 0.815 0.103 0.768
Si 0.898 0.110 0.928
Se 0.766 0.720 0.055
Se 0.651 0.522 0.023
Se 0.091 0.677 0.744
Se 0.557 0.531 0.821
Se 0.471 0.329 0.853
Se 0.066 0.337 0.039
Se 0.459 0.159 0.001
Se 0.321 0.862 0.022
Se 0.620 0.269 0.214
Se 0.209 0.161 0.498
Se 0.056 0.954 0.398
Se 0.957 0.043 0.115
Se 0.464 0.951 0.219
Se 0.286 0.620 0.196
Se 0.452 0.760 0.383
Se 0.254 0.442 0.310
Se 0.099 0.132 0.306
Se 0.986 0.663 0.547
Se 0.912 0.379 0.684
Se 0.825 0.193 0.698
Se 0.745 0.316 0.418
Se 0.386 0.816 0.199
Se 0.674 0.010 0.578
Se 0.262 0.018 0.747
Se 0.624 0.826 0.660
Se 0.451 0.516 0.623
Se 0.829 0.980 0.919
O 0.681 0.440 0.164
O 0.061 0.843 0.519
O 0.878 0.143 0.854
Ti has 5 to 8 Se at 2.34–2.90 Å (uncounted ones from 2.92); Si has 4 Se/O at 1.62–2.32 Å; Se–Se contacts of 2.32 Å.
By those neighbours, the Ti polyhedra share edges and faces with one another and form chains; the Si polyhedra share corners with one another and form chains. All the bonds between cations and anions together form sheets.
Volume 25.71 Å³/atom. Energy +33.1 meV/atom above DFT's lowest, where the learned potential had +32.9 above its own lowest of these.
On the final k-mesh, 7×2×2, the largest force is 0.070 eV/Å.
The gap is 0.02 eV, and direct to within 0.005 eV.
The valence top lies at k = (0.143, 0.500, 0.000) in the calculated cell's axes in the up spin, and is 87% Ti d and 9% Se p. Its inverse masses along x, y and z are 0.66, 0.02 and 0.02 per electron mass.
The conduction bottom lies at k = (0.000, 0.500, 0.500) in the calculated cell's axes in the up spin, and is 80% Ti d and 14% Se p. Its inverse masses along x, y and z are 2.83, 0.02 and 0.07 per electron mass.
The net moment's size is 2.00 μB for the 45 atoms, with Ti -0.04 to 0.87 in the atoms' spheres.
The relaxation and the bands in r²SCAN+rVV10 took 14762 s on 16 CPU cores (AMD EPYC), not counting earlier runs of it.

S7, an ordered state, has 30 atoms in the cell that was calculated.
Its relaxation, from the learned potential's structure, with the volume in Å³/atom, the pressure in GPa, the largest force in eV/Å and the energy in meV/atom above the last step's:
23.225 +1.13 0.172 +2.96
23.692 +0.64 0.160 +1.37
23.898 +0.07 0.083 +0.12
23.950 +0.02 0.021 0.00
Relaxed:
P1; a 7.095, b 7.239, c 14.867, α 100.0, β 97.0, γ 104.1
Ti 0.502 0.554 0.724
Ti 0.632 0.248 0.553
Ti 0.003 0.552 0.728
Ti 0.132 0.247 0.553
Si 0.514 0.353 0.972
Si 0.270 0.993 0.363
Si 0.162 0.744 0.166
Si 0.012 0.338 0.972
Si 0.770 0.980 0.370
Si 0.643 0.701 0.139
Se 0.674 0.260 0.713
Se 0.296 0.951 0.509
Se 0.697 0.134 0.940
Se 0.814 0.792 0.730
Se 0.438 0.487 0.540
Se 0.571 0.187 0.349
Se 0.435 0.889 0.109
Se 0.553 0.593 0.894
Se 0.075 0.419 0.134
Se 0.177 0.259 0.713
Se 0.802 0.961 0.520
Se 0.675 0.666 0.291
Se 0.208 0.132 0.940
Se 0.309 0.791 0.728
Se 0.939 0.488 0.544
Se 0.060 0.189 0.349
Se 0.929 0.883 0.106
Se 0.056 0.591 0.902
O 0.202 0.800 0.281
O 0.572 0.475 0.081
Ti has 5 or 6 Se at 2.35–2.71 Å; Si has 4 Se/O at 1.62–2.34 Å.
By those neighbours, the Ti polyhedra share edges with one another and form chains; the Si polyhedra share corners with one another and form chains. All the bonds between cations and anions together form sheets.

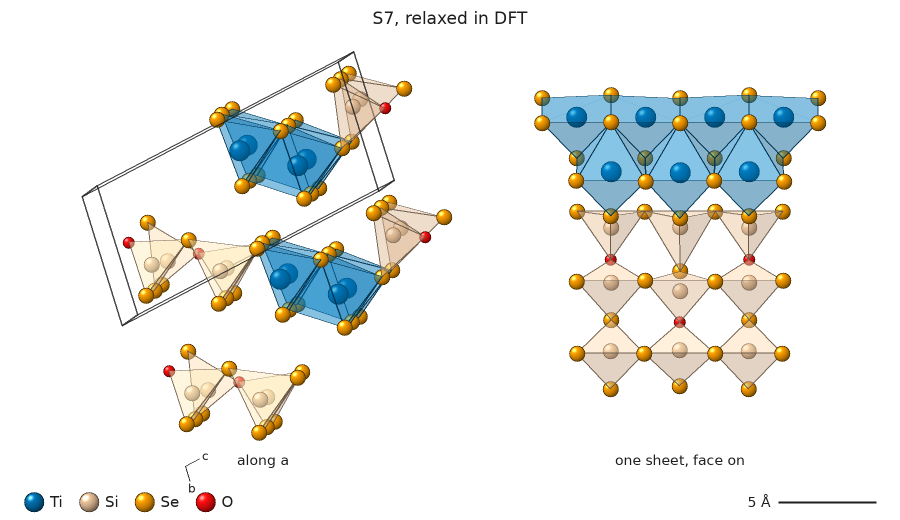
S7, relaxed in DFT, seen along a (left) and as one sheet, face on (right), with its conventional cell outlined. Polyhedra are drawn round Ti and Si.

Volume 23.95 Å³/atom. Energy +5.5 meV/atom above DFT's lowest, where the learned potential had +5.7 above its own lowest of these.
On the final k-mesh, 4×4×2, the largest force is 0.065 eV/Å.
The gap is 0.45 eV, and the smallest direct one 0.48 eV.
The valence top lies at Z, and is 64% Se p and 34% Ti d. Its inverse masses along x, y and z are 2.21, 0.09 and 0.00 per electron mass.
The conduction bottom lies at Y, and is 76% Ti d, 18% Se p and 3% Se d. Its inverse masses along x, y and z are 2.16, 0.32 and 0.06 per electron mass.
The relaxation and the bands in r²SCAN+rVV10 took 3868 s on 16 CPU cores (Intel(R) Xeon(R) Processor).
In our DFT code, on that code's own k-mesh, r²SCAN without rVV10 gives a gap of 0.47 eV and the hybrid with 13.1% exact exchange 1.08 eV. That share is 1/ε∞, with ε∞ = 7.66 from r²SCAN's linear response for S4, since this one's own ε∞ wasn't calculated. Adding the shift gives 1.06 eV.

The bands nearest the valence top, in eV from it:
Γ: -0.94 -0.90 -0.86 -0.76 -0.68 -0.67 -0.60 -0.03 0.46 0.69 0.90 0.93 1.34 1.46 1.55 1.57
X: -1.29 -1.23 -1.11 -1.02 -0.94 -0.85 -0.63 -0.56 0.71 0.72 0.96 0.97 1.24 1.26 1.64 1.65
Y: -1.20 -0.94 -0.94 -0.82 -0.69 -0.61 -0.58 -0.03 0.45 0.67 0.91 0.93 1.36 1.46 1.55 1.57
Z: -1.43 -1.14 -1.12 -0.88 -0.81 -0.77 -0.61 0.00 0.54 0.67 0.91 1.04 1.32 1.47 1.50 1.56
R_2: -1.40 -1.27 -1.25 -1.16 -1.01 -0.91 -0.70 -0.65 0.70 0.71 1.05 1.08 1.25 1.27 1.74 1.76
T_2: -1.27 -1.14 -1.01 -0.89 -0.78 -0.74 -0.67 0.00 0.54 0.69 0.90 1.03 1.36 1.46 1.50 1.56
U_2: -1.44 -1.28 -1.22 -1.09 -1.05 -0.93 -0.71 -0.67 0.70 0.70 1.04 1.08 1.25 1.27 1.73 1.75
V_2: -1.32 -1.27 -1.12 -1.05 -0.91 -0.82 -0.61 -0.57 0.71 0.72 0.96 0.96 1.24 1.26 1.65 1.66
0.5 of the way from Γ to X: -1.37 -1.28 -0.94 -0.88 -0.85 -0.69 -0.62 -0.30 0.68 0.77 0.87 0.90 1.30 1.40 1.58 1.67
0.5 of the way from Y to Γ: -1.01 -0.94 -0.91 -0.79 -0.68 -0.64 -0.59 -0.03 0.45 0.68 0.91 0.93 1.35 1.46 1.55 1.57
0.5 of the way from Γ to Z: -1.29 -1.05 -1.03 -0.81 -0.74 -0.72 -0.65 -0.01 0.50 0.68 0.90 0.99 1.38 1.46 1.52 1.55
0.5 of the way from R_2 to Γ: -1.42 -1.36 -1.10 -0.91 -0.86 -0.77 -0.70 -0.31 0.74 0.78 0.88 0.89 1.34 1.44 1.62 1.66
0.5 of the way from Γ to T_2: -1.32 -1.03 -0.92 -0.78 -0.74 -0.72 -0.68 -0.02 0.50 0.69 0.89 1.00 1.39 1.45 1.52 1.53
0.5 of the way from U_2 to Γ: -1.41 -1.36 -1.07 -0.92 -0.88 -0.74 -0.72 -0.31 0.74 0.78 0.88 0.90 1.35 1.44 1.64 1.65
0.5 of the way from Γ to V_2: -1.37 -1.31 -0.95 -0.89 -0.86 -0.68 -0.62 -0.30 0.68 0.77 0.87 0.90 1.30 1.40 1.59 1.68
The density of states per eV and atom, smeared by 0.1 eV, against the energy in eV from the valence top. An orbital's share counts only what lies in the atoms' spheres. Energies with no states are left out. Columns: total, O p, Si p, Ti d, Se p.
-8.0: 0.10 0.00 0.00 0.00 0.02
-7.8: 0.22 0.01 0.01 0.00 0.04
-7.6: 0.18 0.01 0.01 0.00 0.03
-7.4: 0.10 0.00 0.00 0.00 0.02
-7.2: 0.08 0.01 0.00 0.00 0.01
-7.0: 0.18 0.02 0.01 0.00 0.04
-6.8: 0.14 0.02 0.01 0.00 0.03
-6.6: 0.08 0.01 0.01 0.00 0.02
-6.4: 0.31 0.08 0.03 0.00 0.05
-6.2: 0.46 0.13 0.04 0.00 0.06
-6.0: 0.42 0.10 0.04 0.00 0.07
-5.8: 0.44 0.12 0.04 0.00 0.07
-5.6: 0.26 0.06 0.02 0.00 0.05
-5.4: 0.15 0.02 0.01 0.00 0.04
-5.2: 0.43 0.03 0.03 0.01 0.13
-5.0: 0.26 0.01 0.02 0.00 0.08
-4.8: 0.41 0.01 0.03 0.01 0.14
-4.6: 0.62 0.02 0.03 0.01 0.21
-4.4: 0.66 0.03 0.03 0.01 0.23
-4.2: 0.55 0.02 0.02 0.02 0.19
-4.0: 0.69 0.03 0.03 0.02 0.24
-3.8: 0.77 0.03 0.04 0.02 0.28
-3.6: 0.67 0.02 0.03 0.03 0.25
-3.4: 0.76 0.03 0.03 0.04 0.29
-3.2: 0.88 0.03 0.03 0.06 0.34
-3.0: 0.81 0.03 0.02 0.06 0.32
-2.8: 0.90 0.02 0.02 0.09 0.36
-2.6: 0.85 0.02 0.02 0.10 0.35
-2.4: 0.70 0.01 0.01 0.08 0.29
-2.2: 0.75 0.01 0.01 0.07 0.32
-2.0: 0.81 0.01 0.01 0.05 0.37
-1.8: 0.76 0.01 0.00 0.05 0.35
-1.6: 0.63 0.01 0.00 0.04 0.29
-1.4: 0.67 0.00 0.00 0.05 0.31
-1.2: 0.48 0.00 0.00 0.03 0.23
-1.0: 0.54 0.00 0.00 0.03 0.27
-0.8: 0.62 0.00 0.00 0.04 0.31
-0.6: 0.38 0.00 0.00 0.03 0.19
-0.4: 0.12 0.00 0.00 0.01 0.05
-0.2: 0.08 0.00 0.00 0.01 0.04
0.0: 0.07 0.00 0.00 0.01 0.03
0.2: 0.01 0.00 0.00 0.00 0.00
0.4: 0.04 0.00 0.00 0.02 0.00
0.6: 0.23 0.00 0.00 0.14 0.02
0.8: 0.61 0.00 0.00 0.36 0.06
1.0: 0.40 0.00 0.00 0.24 0.04
1.2: 0.23 0.00 0.00 0.13 0.03
1.4: 0.51 0.00 0.01 0.29 0.06
1.6: 0.73 0.00 0.01 0.44 0.08
1.8: 0.86 0.00 0.01 0.53 0.09
2.0: 0.50 0.00 0.01 0.29 0.05
2.2: 0.28 0.00 0.01 0.08 0.04
2.4: 0.58 0.00 0.02 0.21 0.08
2.6: 0.67 0.00 0.02 0.26 0.11
2.8: 0.55 0.00 0.02 0.18 0.10
3.0: 0.61 0.00 0.03 0.19 0.10
3.2: 0.65 0.00 0.03 0.20 0.11
3.4: 0.73 0.00 0.04 0.19 0.13
3.6: 0.65 0.00 0.04 0.15 0.13
3.8: 0.51 0.00 0.04 0.10 0.10
4.0: 0.36 0.00 0.04 0.03 0.06
4.2: 0.38 0.00 0.05 0.02 0.07
4.4: 0.45 0.00 0.05 0.02 0.08
4.6: 0.37 0.00 0.04 0.02 0.07

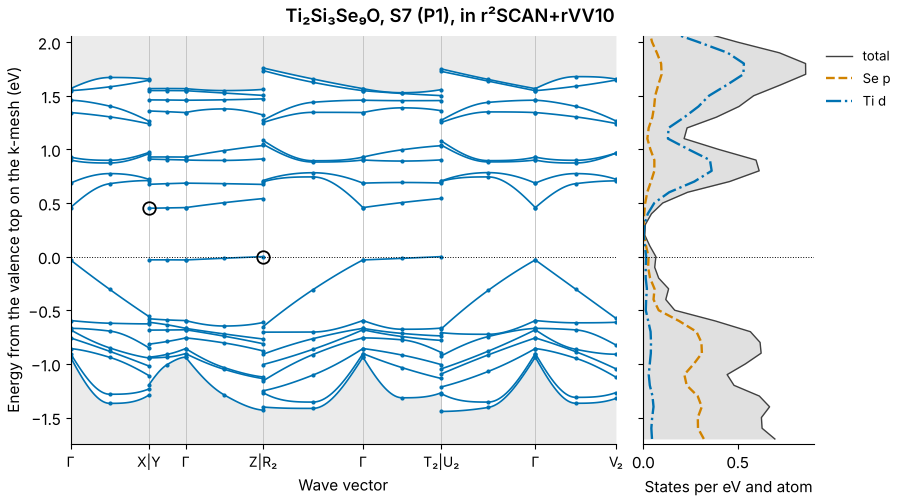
Bands and density of states of S7, in its cell of 30 atoms. The gap is 0.45 eV and indirect. The valence top lies at Z with most weight on Se p, and the conduction bottom at Y with most on Ti d. Dots are calculated levels and lines join them in order of energy; only 16 bands round the valence top were kept, and any others lie in the grey areas. Rings mark the band edges.
